# The electronic structure of Ge2Bi3Sb3F32, state by state

The nominal charges in Ge2Bi3Sb3F32 are Ge +4, Bi +3, Sb +5 and F -1. A search with a learned interatomic potential found its low states, of which a few were chosen to stand for the rest. The states were relaxed in DFT (VASP 6.6.1, r²SCAN+rVV10, PAW, a cutoff of 600 eV, no spin-orbit coupling and no U), keeping their symmetry. They were picked by the potential's energies, as the lowest states of the close polymorphs and of some unlike ones, with samples of the orderings, so some low states are left out. The relaxations used a coarser k-mesh than the final energies and bands. A structure is given by its space group, its conventional cell in Å and degrees, and one atom of each site, with its Wyckoff position and fractional coordinates. Wave vectors and meshes refer to the primitive cell that was calculated, which isn't always the one printed. An atom's neighbours are those within 1.2 times the distance of its nearest, with each distance scaled by the two atoms' covalent radii, and any within the sum of those radii.

F1-1, one ordering of polymorph F1, has 40 atoms in the cell that was calculated.
Its relaxation, from the learned potential's structure, with the volume in Å³/atom, the pressure in GPa, the largest force in eV/Å and the energy in meV/atom above the last step's:
14.895 +2.74 0.632 +4.40
14.599 +3.32 0.660 +4.66
14.799 +0.05 0.106 +0.37
14.916 -0.22 0.074 +0.29
14.882 -0.13 0.029 +0.07
14.729 +0.19 0.085 +0.19
14.808 +0.01 0.022 0.00
Relaxed:
P1; a 8.358, b 9.135, c 9.168, α 80.2, β 70.2, γ 64.1
Ge 0.765 0.356 0.115
Ge 0.547 0.087 0.734
Bi 0.591 0.467 0.572
Bi 0.866 0.046 0.370
Bi 0.664 0.706 0.904
Sb 0.428 0.940 0.342
Sb 0.127 0.785 0.940
Sb 0.064 0.520 0.498
F 0.827 0.247 0.955
F 0.977 0.930 0.110
F 0.308 0.178 0.797
F 0.337 0.809 0.964
F 0.049 0.721 0.389
F 0.196 0.947 0.334
F 0.292 0.494 0.527
F 0.684 0.470 0.291
F 0.646 0.548 0.754
F 0.828 0.569 0.464
F 0.932 0.655 0.679
F 0.566 0.272 0.764
F 0.969 0.215 0.178
F 0.882 0.487 0.009
F 0.415 0.110 0.198
F 0.908 0.773 0.934
F 0.284 0.634 0.776
F 0.559 0.513 0.070
F 0.803 0.993 0.644
F 0.668 0.907 0.349
F 0.552 0.789 0.176
F 0.581 0.995 0.916
F 0.300 0.072 0.513
F 0.848 0.249 0.485
F 0.165 0.610 0.081
F 0.557 0.169 0.533
F 0.193 0.397 0.322
F 0.560 0.891 0.694
F 0.444 0.753 0.478
F 0.037 0.351 0.633
F 0.102 0.953 0.793
F 0.655 0.226 0.243
Ge has 6 F at 1.72–1.86 Å; Bi has 8 or 9 F at 2.19–2.59 Å (uncounted ones from 2.68); Sb has 6 F at 1.85–1.95 Å.
By those neighbours, no two Ge share an anion; the Bi polyhedra share corners with one another and form isolated groups; no two Sb share an anion. All the bonds between cations and anions together form a three-dimensional network.

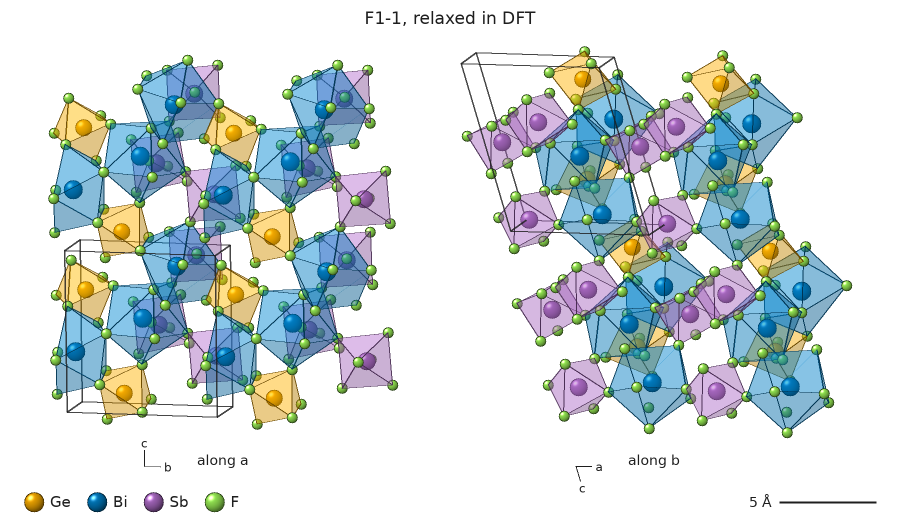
F1-1, relaxed in DFT, seen along a (left) and along b (right), with its conventional cell outlined. Polyhedra are drawn round Ge, Bi and Sb.

Volume 14.81 Å³/atom. Energy +0.7 meV/atom above DFT's lowest, where the learned potential had 0.0 above its own lowest of these.
On the final k-mesh, 3×3×3, the largest force is 0.020 eV/Å.
The gap is 5.01 eV, and the smallest direct one 5.02 eV.
The valence top lies at k = (0.000, 0.000, 0.333) in the calculated cell's axes, and is 82% F p and 15% Bi s. Its inverse masses along x, y and z are 0.21, 0.24 and 0.04 per electron mass.
The conduction bottom lies at k = (0.333, 0.000, 0.000) in the calculated cell's axes, and is 35% F p, 31% Sb s, 21% Bi p and 9% F s. Its inverse masses along x, y and z are 1.06, 0.35 and 0.56 per electron mass.
The relaxation and the bands in r²SCAN+rVV10 took 33.18 CPU core-hours.
In our DFT code, on that code's own k-mesh, r²SCAN without rVV10 gives a gap of 5.03 eV and the hybrid with 42.8% exact exchange 8.73 eV. That share is 1/ε∞, with ε∞ = 2.34 from r²SCAN's linear response for F2-1, since this one's own ε∞ wasn't calculated. Adding the shift gives 8.71 eV.
The density of states per eV and atom, smeared by 0.1 eV, against the energy in eV from the valence top. An orbital's share counts only what lies in the atoms' spheres. Energies with no states are left out. Columns: total, F p, Ge s, Ge p, Sb s, Sb p.
-8.0: 0.01 0.00 0.00 0.00 0.00 0.00
-7.8: 0.19 0.08 0.00 0.00 0.06 0.00
-7.6: 0.26 0.11 0.00 0.00 0.08 0.00
-7.4: 0.17 0.07 0.00 0.00 0.04 0.00
-7.2: 0.06 0.02 0.00 0.00 0.01 0.00
-7.0: 0.06 0.02 0.00 0.00 0.01 0.00
-6.8: 0.09 0.04 0.02 0.00 0.00 0.00
-6.6: 0.20 0.10 0.06 0.00 0.00 0.00
-6.4: 0.17 0.08 0.04 0.00 0.00 0.00
-6.2: 0.03 0.01 0.01 0.00 0.00 0.00
-5.6: 0.02 0.01 0.00 0.00 0.00 0.00
-5.4: 0.11 0.07 0.00 0.00 0.00 0.01
-5.2: 0.24 0.15 0.00 0.00 0.00 0.03
-5.0: 0.35 0.23 0.00 0.00 0.00 0.04
-4.8: 0.48 0.31 0.00 0.00 0.00 0.06
-4.6: 0.42 0.28 0.00 0.01 0.00 0.05
-4.4: 0.57 0.38 0.00 0.02 0.00 0.05
-4.2: 0.57 0.38 0.00 0.05 0.00 0.02
-4.0: 0.46 0.31 0.00 0.03 0.00 0.03
-3.8: 0.49 0.33 0.00 0.03 0.00 0.02
-3.6: 0.46 0.32 0.00 0.02 0.00 0.01
-3.4: 0.59 0.41 0.00 0.01 0.00 0.01
-3.2: 0.67 0.48 0.00 0.01 0.00 0.00
-3.0: 0.84 0.62 0.00 0.00 0.00 0.00
-2.8: 0.94 0.70 0.00 0.00 0.00 0.00
-2.6: 0.91 0.69 0.00 0.00 0.00 0.00
-2.4: 1.00 0.78 0.00 0.00 0.00 0.00
-2.2: 1.34 1.06 0.00 0.00 0.00 0.00
-2.0: 1.62 1.31 0.00 0.00 0.00 0.00
-1.8: 1.43 1.16 0.00 0.00 0.00 0.00
-1.6: 1.35 1.10 0.00 0.00 0.00 0.00
-1.4: 1.38 1.14 0.00 0.00 0.00 0.00
-1.2: 1.69 1.40 0.00 0.00 0.00 0.00
-1.0: 1.62 1.35 0.00 0.00 0.00 0.00
-0.8: 1.22 1.02 0.00 0.00 0.00 0.00
-0.6: 0.56 0.46 0.00 0.00 0.00 0.00
-0.4: 0.25 0.18 0.00 0.00 0.00 0.00
-0.2: 0.58 0.46 0.00 0.00 0.00 0.00
0.0: 0.57 0.46 0.00 0.00 0.00 0.00
0.2: 0.04 0.03 0.00 0.00 0.00 0.00
5.0: 0.08 0.02 0.00 0.00 0.02 0.00
5.2: 0.13 0.04 0.00 0.00 0.03 0.00
5.4: 0.18 0.06 0.00 0.00 0.05 0.00
5.6: 0.16 0.05 0.00 0.00 0.04 0.00
5.8: 0.17 0.06 0.00 0.00 0.05 0.00
6.0: 0.02 0.01 0.00 0.00 0.01 0.00

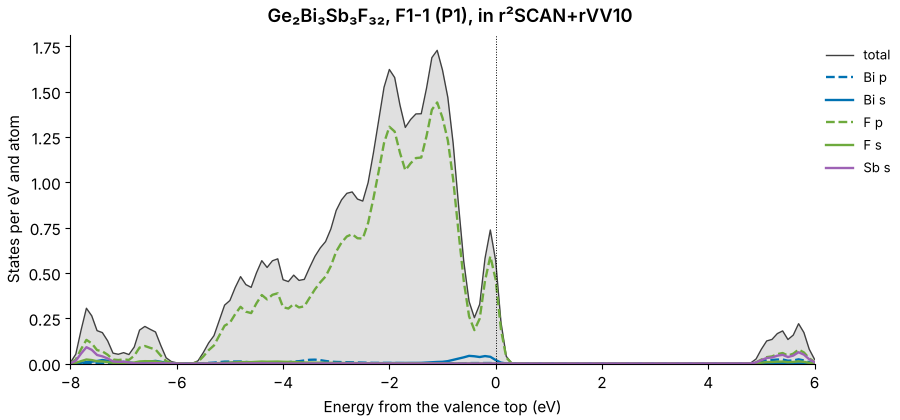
Density of states of F1-1, smeared by 0.1 eV. The gap on the k-mesh is 5.01 eV. The valence top has most weight on F p, and the conduction bottom on F p. No bands along a path were calculated for this cell of 40 atoms.

F1-2, an ordering of polymorph F1, has 40 atoms in the cell that was calculated.
Relaxed:
P1; a 8.205, b 9.129, c 9.450, α 82.0, β 69.3, γ 63.7
Ge 0.532 0.097 0.739
Ge 0.074 0.528 0.499
Bi 0.605 0.478 0.567
Bi 0.867 0.013 0.390
Bi 0.678 0.716 0.880
Sb 0.771 0.348 0.113
Sb 0.427 0.935 0.338
Sb 0.130 0.783 0.943
F 0.789 0.225 0.964
F 0.966 0.916 0.123
F 0.287 0.180 0.816
F 0.336 0.815 0.969
F 0.036 0.731 0.411
F 0.199 0.943 0.312
F 0.293 0.507 0.519
F 0.729 0.479 0.276
F 0.641 0.540 0.768
F 0.822 0.582 0.486
F 0.936 0.662 0.678
F 0.555 0.282 0.755
F 0.999 0.191 0.149
F 0.904 0.463 0.971
F 0.423 0.110 0.212
F 0.908 0.767 0.939
F 0.288 0.650 0.763
F 0.545 0.521 0.087
F 0.804 0.994 0.643
F 0.668 0.897 0.359
F 0.570 0.791 0.165
F 0.583 0.007 0.908
F 0.277 0.058 0.515
F 0.847 0.242 0.471
F 0.185 0.597 0.058
F 0.542 0.150 0.544
F 0.182 0.429 0.325
F 0.555 0.890 0.703
F 0.442 0.744 0.458
F 0.048 0.370 0.615
F 0.086 0.963 0.819
F 0.644 0.237 0.268
Ge has 6 F at 1.71–1.94 Å; Bi has 8 F at 2.20–2.65 Å (uncounted ones from 2.72); Sb has 6 F at 1.85–1.94 Å.
By those neighbours, no two Ge share an anion; the Bi polyhedra share corners with one another and form isolated groups; no two Sb share an anion. All the bonds between cations and anions together form a three-dimensional network.
Volume 14.84 Å³/atom. Energy +10.1 meV/atom above DFT's lowest, where the learned potential had +7.5 above its own lowest of these.
On the final k-mesh, 4×3×3, the largest force is 0.020 eV/Å.
The gap is 4.70 eV, and direct to within 0.005 eV.
The valence top lies at k = (0.000, 0.000, 0.000) in the calculated cell's axes, and is 99% F p. Its inverse masses along x, y and z are 0.01, 0.01 and 0.00 per electron mass.
The conduction bottom lies at k = (0.500, 0.000, 0.333) in the calculated cell's axes, and is 36% F p, 31% Sb s, 21% Bi p and 8% F s. Its inverse masses along x, y and z are 1.19, 0.55 and 0.07 per electron mass.
The relaxation and the bands in r²SCAN+rVV10 took 36.93 CPU core-hours.
In our DFT code, on that code's own k-mesh, r²SCAN without rVV10 gives a gap of 4.78 eV and the hybrid with 42.8% exact exchange 8.84 eV. That share is 1/ε∞, with ε∞ = 2.34 from r²SCAN's linear response for F2-1, since this one's own ε∞ wasn't calculated. Adding the shift gives 8.76 eV.

F1-SQS, a special quasirandom structure of polymorph F1, has 40 atoms in the cell that was calculated.
Relaxed:
P1; a 8.144, b 9.094, c 9.384, α 81.2, β 70.3, γ 64.9
Ge 0.887 0.347 0.874
Ge 0.383 0.537 0.506
Bi 0.902 0.484 0.449
Bi 0.098 0.030 0.636
Bi 0.634 0.668 0.101
Sb 0.388 0.094 0.256
Sb 0.636 0.936 0.666
Sb 0.080 0.782 0.064
F 0.973 0.236 0.018
F 0.125 0.900 0.876
F 0.566 0.183 0.171
F 0.846 0.809 0.032
F 0.230 0.743 0.578
F 0.858 0.933 0.703
F 0.184 0.513 0.483
F 0.803 0.467 0.718
F 0.818 0.519 0.234
F 0.589 0.587 0.519
F 0.413 0.646 0.317
F 0.182 0.290 0.234
F 0.830 0.188 0.830
F 0.643 0.449 0.005
F 0.477 0.119 0.784
F 0.319 0.764 0.071
F 0.032 0.667 0.251
F 0.919 0.522 0.911
F 0.209 0.994 0.353
F 0.429 0.909 0.637
F 0.619 0.795 0.837
F 0.431 0.001 0.074
F 0.686 0.049 0.486
F 0.920 0.235 0.517
F 0.204 0.586 0.963
F 0.319 0.162 0.459
F 0.359 0.455 0.686
F 0.573 0.887 0.298
F 0.806 0.743 0.550
F 0.558 0.364 0.406
F 0.953 0.972 0.174
F 0.115 0.247 0.730
Ge has 6 F at 1.72–1.96 Å; Bi has 6 to 9 F at 2.15–2.58 Å (uncounted ones from 2.59); Sb has 6 F at 1.85–1.94 Å.
By those neighbours, no two Ge share an anion; the Bi polyhedra share corners with one another and form isolated groups; no two Sb share an anion. All the bonds between cations and anions together form a three-dimensional network.
Volume 14.81 Å³/atom. Energy +12.8 meV/atom above DFT's lowest, where the learned potential had +10.6 above its own lowest of these.
On the final k-mesh, 4×3×3, the largest force is 0.032 eV/Å.
The gap is 4.52 eV, and direct to within 0.005 eV.
The valence top lies at k = (0.250, 0.333, 0.000) in the calculated cell's axes, and is 99% F p. Its inverse masses along x, y and z are 0.01, 0.03 and 0.01 per electron mass.
The conduction bottom lies at k = (0.500, 0.333, 0.000) in the calculated cell's axes, and is 36% F p, 31% Sb s, 21% Bi p and 9% F s. Its inverse masses along x, y and z are 0.92, 0.34 and 0.32 per electron mass.
The relaxation and the bands in r²SCAN+rVV10 took 44.97 CPU core-hours.
In our DFT code, on that code's own k-mesh, r²SCAN without rVV10 gives a gap of 4.62 eV and the hybrid with 42.8% exact exchange 8.80 eV. That share is 1/ε∞, with ε∞ = 2.34 from r²SCAN's linear response for F2-1, since this one's own ε∞ wasn't calculated. Adding the shift gives 8.71 eV.

F2-1, one ordering of polymorph F2, has 40 atoms in the cell that was calculated.
Its relaxation, from the learned potential's structure, with the volume in Å³/atom, the pressure in GPa, the largest force in eV/Å and the energy in meV/atom above the last step's:
14.770 +2.75 0.652 +4.56
14.476 +3.40 0.669 +4.79
14.721 +0.54 0.227 +0.46
14.722 -0.02 0.075 +0.27
14.733 -0.04 0.022 0.00
Relaxed:
P1; a 8.114, b 9.276, c 9.400, α 79.2, β 64.5, γ 67.4
Ge 0.320 0.100 0.320
Ge 0.890 0.273 0.998
Bi 0.883 0.407 0.627
Bi 0.798 0.114 0.369
Bi 0.383 0.326 0.985
Sb 0.368 0.548 0.543
Sb 0.025 0.693 0.163
Sb 0.664 0.902 0.753
F 0.760 0.794 0.211
F 0.915 0.081 0.091
F 0.798 0.822 0.884
F 0.632 0.298 0.059
F 0.499 0.334 0.473
F 0.536 0.108 0.323
F 0.135 0.523 0.564
F 0.253 0.310 0.258
F 0.599 0.435 0.807
F 0.106 0.107 0.288
F 0.315 0.448 0.749
F 0.736 0.700 0.677
F 0.104 0.795 0.969
F 0.044 0.519 0.064
F 0.449 0.075 0.107
F 0.141 0.237 0.953
F 0.859 0.459 0.903
F 0.297 0.572 0.111
F 0.556 0.996 0.599
F 0.027 0.842 0.277
F 0.598 0.117 0.804
F 0.426 0.894 0.902
F 0.365 0.908 0.377
F 0.608 0.555 0.526
F 0.817 0.334 0.198
F 0.891 0.931 0.582
F 0.415 0.612 0.334
F 0.806 0.254 0.536
F 0.171 0.179 0.515
F 0.228 0.740 0.639
F 0.941 0.203 0.809
F 0.964 0.576 0.358
Ge has 6 F at 1.71–1.86 Å; Bi has 6 or 9 F at 2.14–2.61 Å (uncounted ones from 2.59); Sb has 6 F at 1.85–1.96 Å.
By those neighbours, no two Ge share an anion; the Bi polyhedra share corners with one another and form isolated groups; no two Sb share an anion. All the bonds between cations and anions together form a three-dimensional network.

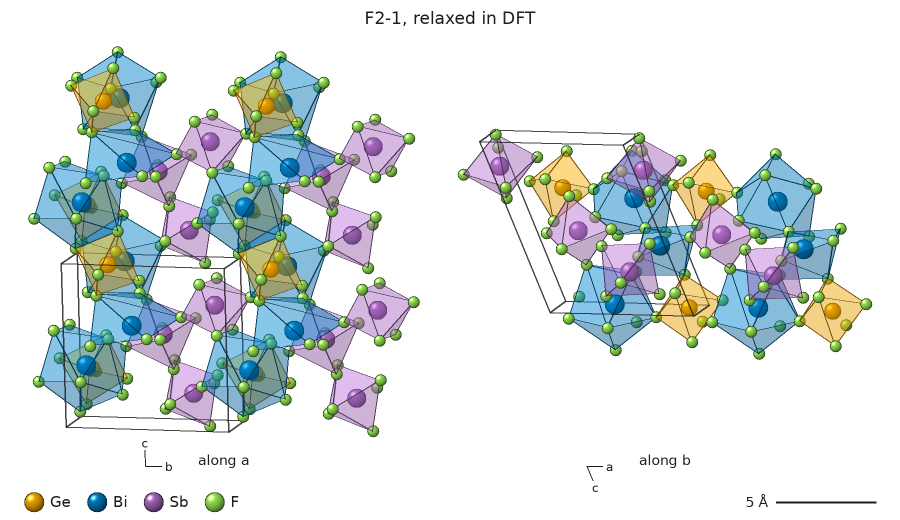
F2-1, relaxed in DFT, seen along a (left) and along b (right), with its conventional cell outlined. Polyhedra are drawn round Ge, Bi and Sb.

Volume 14.73 Å³/atom. Energy 0.0 meV/atom above DFT's lowest, where the learned potential had +0.2 above its own lowest of these.
On the final k-mesh, 4×3×3, the largest force is 0.025 eV/Å.
The gap is 5.30 eV, and the smallest direct one 5.33 eV.
The valence top lies at k = (0.000, 0.333, 0.000) in the calculated cell's axes, and is 78% F p and 18% Bi s. Its inverse masses along x, y and z are 0.27, 0.04 and 0.13 per electron mass.
The conduction bottom lies at k = (-0.250, 0.333, 0.000) in the calculated cell's axes, and is 38% F p, 31% Sb s, 18% Bi p and 8% F s. Its inverse masses along x, y and z are 0.35, 0.89 and 0.35 per electron mass.
The relaxation and the bands in r²SCAN+rVV10 took 35.38 CPU core-hours.
In our DFT code, on that code's own k-mesh, r²SCAN without rVV10 gives a gap of 5.30 eV and the hybrid with 42.8% exact exchange 9.09 eV. That share is 1/ε∞, with ε∞ = 2.34 from r²SCAN's linear response for this state. Adding the shift gives 9.09 eV.
The bands nearest the valence top, in eV from it:
Γ: -0.70 -0.68 -0.62 -0.53 -0.32 -0.24 -0.14 -0.01 5.50 5.81 5.91 6.43 6.76 6.92 7.27 7.42
X: -0.69 -0.64 -0.62 -0.53 -0.36 -0.27 -0.14 0.00 5.28 5.82 6.12 6.47 6.82 6.91 7.11 7.38
Y: -0.72 -0.67 -0.60 -0.53 -0.44 -0.18 -0.13 -0.05 5.51 5.78 5.84 6.57 6.79 6.95 7.14 7.40
Z: -0.71 -0.67 -0.66 -0.56 -0.39 -0.23 -0.13 -0.08 5.44 5.51 5.95 6.36 6.70 6.95 6.98 7.22
R: -0.70 -0.67 -0.62 -0.59 -0.41 -0.30 -0.12 -0.08 5.41 5.61 5.95 6.34 6.58 6.82 7.12 7.21
T: -0.69 -0.66 -0.63 -0.54 -0.40 -0.36 -0.12 -0.06 5.45 5.59 5.72 6.38 6.58 6.98 7.14 7.31
U: -0.70 -0.67 -0.64 -0.56 -0.40 -0.20 -0.14 -0.09 5.48 5.62 5.81 6.34 6.70 6.92 7.10 7.30
V: -0.70 -0.67 -0.61 -0.53 -0.41 -0.20 -0.14 -0.04 5.50 5.53 6.09 6.65 6.78 6.99 7.02 7.37
0.2 of the way from Γ to X: -0.70 -0.68 -0.62 -0.53 -0.32 -0.24 -0.14 -0.01 5.47 5.77 5.96 6.44 6.76 6.92 7.21 7.42
0.4 of the way from Γ to X: -0.70 -0.67 -0.62 -0.53 -0.33 -0.25 -0.14 -0.01 5.41 5.76 6.05 6.46 6.77 6.91 7.13 7.42
0.6 of the way from Γ to X: -0.70 -0.65 -0.63 -0.53 -0.34 -0.26 -0.14 0.00 5.35 5.77 6.10 6.47 6.79 6.91 7.09 7.41
0.8 of the way from Γ to X: -0.70 -0.64 -0.63 -0.53 -0.36 -0.26 -0.14 0.00 5.30 5.80 6.12 6.47 6.81 6.91 7.10 7.40
0.2 of the way from Y to Γ: -0.71 -0.67 -0.61 -0.53 -0.43 -0.18 -0.13 -0.04 5.51 5.78 5.85 6.56 6.79 6.95 7.14 7.39
0.4 of the way from Y to Γ: -0.71 -0.67 -0.61 -0.53 -0.40 -0.20 -0.14 -0.03 5.51 5.79 5.87 6.52 6.79 6.94 7.17 7.39
0.6 of the way from Y to Γ: -0.71 -0.67 -0.62 -0.52 -0.36 -0.21 -0.14 -0.02 5.50 5.79 5.88 6.48 6.78 6.93 7.21 7.39
0.8 of the way from Y to Γ: -0.70 -0.68 -0.62 -0.53 -0.33 -0.23 -0.14 -0.01 5.50 5.80 5.90 6.45 6.76 6.92 7.25 7.41
0.2 of the way from Γ to Z: -0.70 -0.68 -0.62 -0.53 -0.33 -0.24 -0.14 -0.02 5.49 5.78 5.90 6.48 6.74 6.91 7.24 7.35
0.4 of the way from Γ to Z: -0.70 -0.68 -0.63 -0.54 -0.35 -0.23 -0.14 -0.04 5.46 5.71 5.91 6.51 6.73 6.90 7.14 7.28
0.6 of the way from Γ to Z: -0.70 -0.67 -0.64 -0.55 -0.38 -0.23 -0.13 -0.06 5.43 5.62 5.93 6.45 6.75 6.89 7.06 7.25
0.8 of the way from Γ to Z: -0.71 -0.67 -0.66 -0.55 -0.39 -0.23 -0.13 -0.07 5.43 5.55 5.94 6.38 6.72 6.91 7.01 7.23
0.2 of the way from R to Γ: -0.70 -0.67 -0.63 -0.57 -0.40 -0.30 -0.12 -0.08 5.42 5.61 5.95 6.37 6.61 6.82 7.12 7.20
0.4 of the way from R to Γ: -0.69 -0.68 -0.63 -0.55 -0.37 -0.28 -0.13 -0.06 5.46 5.63 5.94 6.45 6.67 6.86 7.12 7.19
0.6 of the way from R to Γ: -0.70 -0.69 -0.63 -0.54 -0.34 -0.27 -0.14 -0.04 5.48 5.70 5.91 6.51 6.69 6.96 7.06 7.28
0.8 of the way from R to Γ: -0.70 -0.68 -0.62 -0.53 -0.32 -0.25 -0.14 -0.02 5.49 5.78 5.89 6.48 6.72 6.95 7.20 7.34
0.2 of the way from Γ to T: -0.70 -0.68 -0.62 -0.53 -0.32 -0.25 -0.14 -0.02 5.50 5.77 5.88 6.50 6.71 6.94 7.26 7.34
0.4 of the way from Γ to T: -0.70 -0.68 -0.62 -0.53 -0.34 -0.28 -0.13 -0.03 5.49 5.68 5.83 6.56 6.66 6.97 7.16 7.30
0.6 of the way from Γ to T: -0.70 -0.67 -0.62 -0.54 -0.37 -0.31 -0.13 -0.04 5.47 5.63 5.78 6.48 6.65 6.98 7.11 7.32
0.8 of the way from Γ to T: -0.70 -0.67 -0.63 -0.54 -0.39 -0.35 -0.12 -0.05 5.46 5.60 5.74 6.41 6.60 6.98 7.13 7.31
0.2 of the way from U to Γ: -0.70 -0.68 -0.64 -0.56 -0.39 -0.21 -0.14 -0.09 5.50 5.62 5.83 6.37 6.72 6.90 7.10 7.29
0.4 of the way from U to Γ: -0.70 -0.68 -0.64 -0.55 -0.38 -0.22 -0.14 -0.07 5.52 5.63 5.85 6.43 6.76 6.92 7.09 7.26
0.6 of the way from U to Γ: -0.70 -0.68 -0.64 -0.53 -0.35 -0.23 -0.14 -0.04 5.52 5.70 5.86 6.48 6.74 6.96 7.13 7.28
0.8 of the way from U to Γ: -0.70 -0.68 -0.63 -0.53 -0.33 -0.24 -0.14 -0.02 5.50 5.78 5.88 6.47 6.74 6.93 7.24 7.34
0.2 of the way from Γ to V: -0.70 -0.68 -0.62 -0.53 -0.33 -0.23 -0.14 -0.01 5.46 5.80 5.97 6.45 6.77 6.91 7.17 7.41
0.4 of the way from Γ to V: -0.70 -0.68 -0.62 -0.53 -0.37 -0.22 -0.14 -0.02 5.40 5.82 6.01 6.48 6.82 6.90 7.08 7.41
0.6 of the way from Γ to V: -0.70 -0.68 -0.61 -0.53 -0.40 -0.21 -0.14 -0.03 5.38 5.80 6.00 6.53 6.84 6.93 7.10 7.33
0.8 of the way from Γ to V: -0.70 -0.67 -0.61 -0.53 -0.41 -0.20 -0.14 -0.03 5.42 5.66 6.06 6.60 6.81 6.99 7.05 7.32
The density of states per eV and atom, smeared by 0.1 eV, against the energy in eV from the valence top. An orbital's share counts only what lies in the atoms' spheres. Energies with no states are left out. Columns: total, F p, Ge p, Sb s, Sb p, Bi p.
-7.6: 0.11 0.05 0.00 0.03 0.00 0.00
-7.4: 0.38 0.16 0.00 0.10 0.00 0.00
-7.2: 0.24 0.10 0.00 0.06 0.00 0.00
-7.0: 0.13 0.06 0.00 0.01 0.00 0.00
-6.8: 0.17 0.08 0.00 0.00 0.00 0.00
-6.6: 0.09 0.04 0.00 0.00 0.00 0.00
-6.4: 0.07 0.03 0.00 0.00 0.00 0.00
-6.2: 0.04 0.02 0.00 0.00 0.00 0.00
-6.0: 0.02 0.01 0.00 0.00 0.00 0.00
-5.8: 0.01 0.00 0.00 0.00 0.00 0.00
-5.2: 0.08 0.05 0.00 0.00 0.00 0.00
-5.0: 0.29 0.18 0.01 0.00 0.03 0.01
-4.8: 0.40 0.26 0.01 0.00 0.04 0.01
-4.6: 0.41 0.27 0.02 0.00 0.03 0.01
-4.4: 0.63 0.42 0.03 0.00 0.04 0.01
-4.2: 1.01 0.67 0.04 0.00 0.09 0.01
-4.0: 0.72 0.49 0.03 0.00 0.06 0.01
-3.8: 0.30 0.20 0.02 0.00 0.01 0.01
-3.6: 0.28 0.19 0.00 0.00 0.01 0.02
-3.4: 0.39 0.27 0.00 0.00 0.01 0.02
-3.2: 0.51 0.35 0.00 0.00 0.00 0.01
-3.0: 0.70 0.50 0.00 0.00 0.00 0.01
-2.8: 0.87 0.63 0.00 0.00 0.00 0.01
-2.6: 0.93 0.70 0.00 0.00 0.00 0.01
-2.4: 1.03 0.79 0.00 0.00 0.00 0.00
-2.2: 1.05 0.83 0.00 0.00 0.00 0.00
-2.0: 1.26 1.01 0.00 0.00 0.00 0.00
-1.8: 1.57 1.27 0.00 0.00 0.00 0.00
-1.6: 1.78 1.45 0.00 0.00 0.00 0.00
-1.4: 1.67 1.38 0.00 0.00 0.00 0.00
-1.2: 1.59 1.32 0.00 0.00 0.00 0.00
-1.0: 1.76 1.47 0.00 0.00 0.00 0.00
-0.8: 1.58 1.33 0.00 0.00 0.00 0.00
-0.6: 0.86 0.72 0.00 0.00 0.00 0.00
-0.4: 0.36 0.27 0.00 0.00 0.00 0.00
-0.2: 0.43 0.34 0.00 0.00 0.00 0.00
0.0: 0.27 0.21 0.00 0.00 0.00 0.00
0.2: 0.01 0.01 0.00 0.00 0.00 0.00
5.2: 0.03 0.01 0.00 0.01 0.00 0.00
5.4: 0.17 0.05 0.00 0.04 0.00 0.03
5.6: 0.23 0.07 0.00 0.06 0.00 0.03
5.8: 0.19 0.06 0.00 0.05 0.00 0.02
6.0: 0.12 0.04 0.00 0.03 0.00 0.01
6.2: 0.03 0.01 0.00 0.01 0.00 0.01
6.4: 0.13 0.03 0.00 0.01 0.00 0.04
6.6: 0.20 0.04 0.00 0.01 0.00 0.07
6.8: 0.26 0.04 0.00 0.01 0.00 0.12
7.0: 0.26 0.05 0.00 0.01 0.00 0.12
7.2: 0.29 0.06 0.00 0.01 0.00 0.13
7.4: 0.24 0.05 0.00 0.01 0.00 0.11
7.6: 0.27 0.06 0.00 0.02 0.00 0.11
7.8: 0.10 0.02 0.00 0.00 0.00 0.04
8.0: 0.09 0.02 0.00 0.00 0.00 0.03
8.2: 0.16 0.04 0.00 0.00 0.00 0.06
8.4: 0.12 0.03 0.00 0.00 0.00 0.04
8.6: 0.21 0.06 0.00 0.00 0.00 0.07
8.8: 0.16 0.04 0.00 0.00 0.00 0.05
9.0: 0.09 0.03 0.00 0.00 0.00 0.02
9.2: 0.08 0.03 0.00 0.00 0.00 0.02
9.4: 0.05 0.02 0.00 0.00 0.00 0.01
9.6: 0.01 0.00 0.00 0.00 0.00 0.00
10.4: 0.05 0.01 0.00 0.00 0.01 0.00
10.6: 0.27 0.04 0.00 0.00 0.04 0.01
10.8: 0.29 0.05 0.00 0.00 0.05 0.01
11.0: 0.23 0.04 0.00 0.00 0.05 0.01
11.2: 0.29 0.05 0.00 0.00 0.07 0.01
11.4: 0.35 0.07 0.00 0.00 0.10 0.01
11.6: 0.34 0.07 0.00 0.00 0.10 0.01
11.8: 0.28 0.05 0.00 0.00 0.08 0.01
12.0: 0.28 0.05 0.00 0.00 0.07 0.01
12.2: 0.20 0.03 0.01 0.00 0.04 0.01
12.4: 0.16 0.02 0.01 0.00 0.02 0.00
12.6: 0.21 0.03 0.01 0.00 0.03 0.00
12.8: 0.28 0.04 0.01 0.00 0.03 0.01
13.0: 0.31 0.04 0.02 0.00 0.03 0.01
13.2: 0.34 0.05 0.02 0.00 0.02 0.01
13.4: 0.33 0.04 0.03 0.00 0.02 0.01
13.6: 0.39 0.05 0.05 0.00 0.02 0.01
13.8: 0.42 0.06 0.06 0.00 0.02 0.01
14.0: 0.41 0.06 0.06 0.00 0.02 0.01

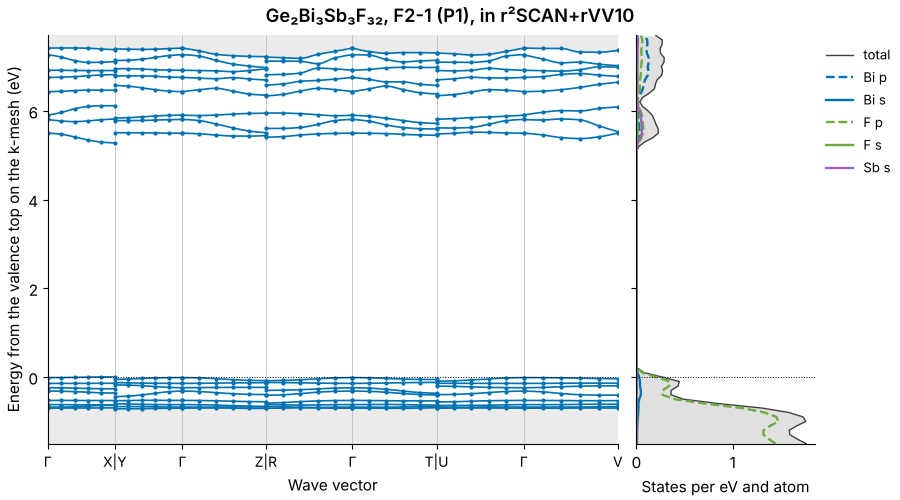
Bands and density of states of F2-1, in its cell of 40 atoms. The gap is 5.30 eV on the k-mesh, which misses an edge, and 5.28 eV along this path. On the mesh the valence top has most weight on F p, and the conduction bottom on F p. Dots are calculated levels and lines join them in order of energy; only 16 bands round the valence top were kept, and any others lie in the grey areas.

F2-2, an ordering of polymorph F2, has 40 atoms in the cell that was calculated.
Its relaxation, from the learned potential's structure, with the volume in Å³/atom, the pressure in GPa, the largest force in eV/Å and the energy in meV/atom above the last step's:
14.816 +2.58 0.646 +5.21
14.521 +3.35 0.659 +5.32
14.669 +0.15 0.161 +0.58
14.680 -0.11 0.096 +0.57
14.721 -0.14 0.046 +0.11
14.669 -0.16 0.030 +0.06
14.553 +0.02 0.081 +0.08
14.619 -0.05 0.023 0.00
Relaxed:
P1; a 8.158, b 9.040, c 9.083, α 80.3, β 69.3, γ 69.1
Ge 0.618 0.704 0.095
Ge 0.225 0.824 0.695
Bi 0.444 0.450 0.413
Bi 0.166 0.642 0.061
Bi 0.370 0.014 0.349
Sb 0.898 0.995 0.291
Sb 0.911 0.436 0.534
Sb 0.390 0.255 0.901
F 0.070 0.719 0.820
F 0.991 0.932 0.078
F 0.641 0.145 0.826
F 0.688 0.933 0.315
F 0.975 0.482 0.313
F 0.838 0.685 0.112
F 0.719 0.373 0.511
F 0.512 0.732 0.315
F 0.440 0.210 0.415
F 0.375 0.737 0.112
F 0.082 0.225 0.479
F 0.377 0.323 0.693
F 0.077 0.007 0.763
F 0.164 0.870 0.512
F 0.556 0.918 0.086
F 0.119 0.047 0.245
F 0.811 0.038 0.502
F 0.411 0.912 0.581
F 0.142 0.400 0.985
F 0.330 0.770 0.851
F 0.384 0.213 0.118
F 0.300 0.091 0.909
F 0.699 0.674 0.897
F 0.118 0.491 0.543
F 0.025 0.775 0.326
F 0.442 0.447 0.910
F 0.756 0.644 0.567
F 0.307 0.484 0.240
F 0.647 0.498 0.162
F 0.858 0.369 0.745
F 0.779 0.203 0.229
F 0.374 0.633 0.611
Ge has 6 F at 1.71–1.90 Å; Bi has 7 or 9 F at 2.16–2.57 Å; Sb has 6 F at 1.85–1.95 Å.
By those neighbours, no two Ge share an anion; the Bi polyhedra share corners with one another and form isolated groups; no two Sb share an anion. All the bonds between cations and anions together form a three-dimensional network.

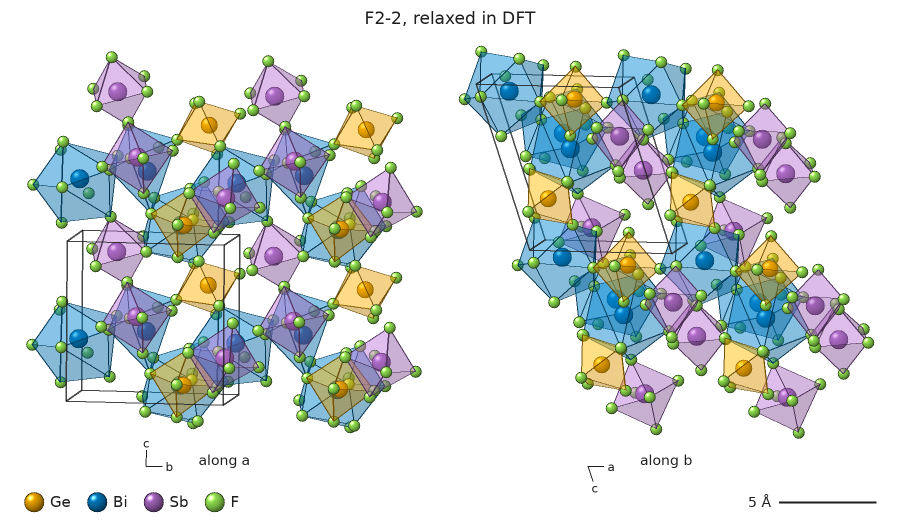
F2-2, relaxed in DFT, seen along a (left) and along b (right), with its conventional cell outlined. Polyhedra are drawn round Ge, Bi and Sb.

Volume 14.62 Å³/atom. Energy +8.1 meV/atom above DFT's lowest, where the learned potential had +9.8 above its own lowest of these.
On the final k-mesh, 3×3×3, the largest force is 0.021 eV/Å.
The gap is 4.98 eV, and the smallest direct one 5.00 eV.
The valence top lies at k = (0.000, 0.000, 0.333) in the calculated cell's axes, and is 90% F p and 8% Bi s. Its inverse masses along x, y and z are 0.14, 0.15 and 0.03 per electron mass.
The conduction bottom lies at k = (0.333, 0.000, 0.000) in the calculated cell's axes, and is 39% F p, 31% Sb s, 18% Bi p and 8% F s. Its inverse masses along x, y and z are 1.07, 0.23 and 0.13 per electron mass.
The relaxation and the bands in r²SCAN+rVV10 took 35.03 CPU core-hours.
In our DFT code, on that code's own k-mesh, r²SCAN without rVV10 gives a gap of 5.01 eV and the hybrid with 42.8% exact exchange 8.79 eV. That share is 1/ε∞, with ε∞ = 2.34 from r²SCAN's linear response for F2-1. Adding the shift gives 8.77 eV.
The density of states per eV and atom, smeared by 0.1 eV, against the energy in eV from the valence top. An orbital's share counts only what lies in the atoms' spheres. Energies with no states are left out. Columns: total, F p, Sb s, Sb p.
-8.0: 0.13 0.05 0.04 0.00
-7.8: 0.10 0.04 0.03 0.00
-7.6: 0.22 0.09 0.06 0.00
-7.4: 0.19 0.08 0.05 0.00
-7.2: 0.08 0.03 0.02 0.00
-7.0: 0.04 0.02 0.00 0.00
-6.8: 0.16 0.08 0.00 0.00
-6.6: 0.17 0.08 0.00 0.00
-6.4: 0.11 0.05 0.00 0.00
-6.2: 0.03 0.01 0.00 0.00
-6.0: 0.01 0.00 0.00 0.00
-5.8: 0.06 0.04 0.00 0.01
-5.6: 0.02 0.01 0.00 0.00
-5.4: 0.09 0.06 0.00 0.01
-5.2: 0.17 0.11 0.00 0.02
-5.0: 0.42 0.28 0.00 0.05
-4.8: 0.51 0.34 0.00 0.06
-4.6: 0.43 0.28 0.00 0.04
-4.4: 0.67 0.45 0.00 0.05
-4.2: 0.75 0.50 0.00 0.04
-4.0: 0.48 0.33 0.00 0.01
-3.8: 0.42 0.29 0.00 0.01
-3.6: 0.44 0.31 0.00 0.01
-3.4: 0.57 0.40 0.00 0.00
-3.2: 0.70 0.50 0.00 0.00
-3.0: 0.83 0.61 0.00 0.00
-2.8: 0.91 0.69 0.00 0.00
-2.6: 1.00 0.77 0.00 0.00
-2.4: 1.14 0.89 0.00 0.00
-2.2: 1.24 0.98 0.00 0.00
-2.0: 1.37 1.11 0.00 0.00
-1.8: 1.60 1.31 0.00 0.00
-1.6: 1.50 1.23 0.00 0.00
-1.4: 1.54 1.27 0.00 0.00
-1.2: 1.63 1.35 0.00 0.00
-1.0: 1.42 1.19 0.00 0.00
-0.8: 0.90 0.75 0.00 0.00
-0.6: 0.60 0.48 0.00 0.00
-0.4: 0.35 0.27 0.00 0.00
-0.2: 0.49 0.39 0.00 0.00
0.0: 0.47 0.39 0.00 0.00
0.2: 0.03 0.03 0.00 0.00
4.8: 0.02 0.00 0.00 0.00
5.0: 0.13 0.04 0.03 0.00
5.2: 0.08 0.03 0.02 0.00
5.4: 0.26 0.09 0.07 0.00
5.6: 0.19 0.07 0.05 0.00
5.8: 0.09 0.03 0.02 0.00
6.0: 0.10 0.02 0.00 0.00

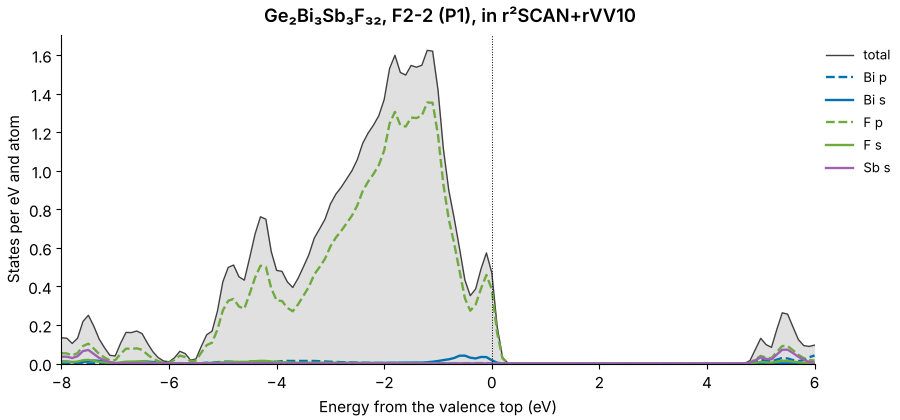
Density of states of F2-2, smeared by 0.1 eV. The gap on the k-mesh is 4.98 eV. The valence top has most weight on F p, and the conduction bottom on F p. No bands along a path were calculated for this cell of 40 atoms.

F3-1, one ordering of polymorph F3, has 40 atoms in the cell that was calculated.
Its relaxation, from the learned potential's structure, with the volume in Å³/atom, the pressure in GPa, the largest force in eV/Å and the energy in meV/atom above the last step's:
14.798 +2.70 0.660 +4.76
14.504 +3.34 0.676 +4.97
14.689 +0.26 0.141 +0.51
14.660 -0.10 0.210 +0.64
14.716 -0.05 0.047 +0.11
14.682 -0.17 0.099 +0.17
14.685 -0.06 0.037 0.00
Relaxed:
P1; a 8.075, b 9.210, c 9.576, α 77.0, β 66.2, γ 64.6
Ge 0.162 0.558 0.440
Ge 0.185 0.661 0.775
Bi 0.730 0.457 0.443
Bi 0.106 0.135 0.591
Bi 0.236 0.379 0.063
Sb 0.606 0.051 0.693
Sb 0.837 0.223 0.058
Sb 0.472 0.904 0.260
F 0.234 0.840 0.700
F 0.952 0.117 0.871
F 0.482 0.745 0.164
F 0.087 0.233 0.018
F 0.187 0.367 0.554
F 0.339 0.106 0.715
F 0.407 0.526 0.409
F 0.515 0.206 0.837
F 0.937 0.510 0.190
F 0.813 0.329 0.650
F 0.255 0.443 0.272
F 0.580 0.747 0.402
F 0.264 0.618 0.943
F 0.158 0.466 0.843
F 0.589 0.894 0.852
F 0.588 0.226 0.091
F 0.734 0.325 0.245
F 0.946 0.764 0.881
F 0.434 0.070 0.378
F 0.874 0.013 0.659
F 0.346 0.074 0.137
F 0.718 0.899 0.134
F 0.694 0.910 0.543
F 0.911 0.572 0.485
F 0.772 0.423 0.951
F 0.218 0.928 0.412
F 0.095 0.659 0.618
F 0.031 0.251 0.380
F 0.616 0.225 0.539
F 0.108 0.739 0.336
F 0.923 0.028 0.165
F 0.435 0.548 0.666
Ge has 6 F at 1.71–1.93 Å; Bi has 5 or 9 F at 2.13–2.60 Å (uncounted ones from 2.58); Sb has 6 F at 1.85–1.95 Å.
By those neighbours, the Ge polyhedra share corners with one another and form isolated groups; the Bi polyhedra share corners and edges with one another and form isolated groups; no two Sb share an anion. All the bonds between cations and anions together form a three-dimensional network.

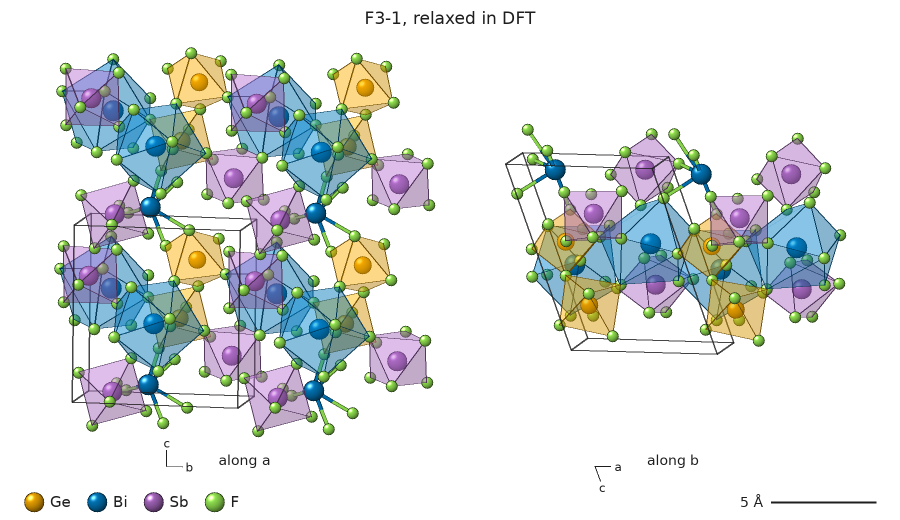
F3-1, relaxed in DFT, seen along a (left) and along b (right), with its conventional cell outlined. Polyhedra are drawn round Ge, Bi and Sb where four to nine neighbours enclose it.

Volume 14.69 Å³/atom. Energy +3.5 meV/atom above DFT's lowest, where the learned potential had +2.1 above its own lowest of these.
On the final k-mesh, 4×3×3, the largest force is 0.043 eV/Å.
The gap is 5.18 eV, and the smallest direct one 5.19 eV.
The valence top lies at k = (0.500, 0.000, 0.333) in the calculated cell's axes, and is 93% F p and 5% Bi s. Its inverse masses along x, y and z are 0.13, 0.09 and 0.01 per electron mass.
The conduction bottom lies at k = (0.500, 0.333, 0.333) in the calculated cell's axes, and is 36% F p, 29% Sb s, 20% Bi p, 9% F s and 3% Ge s. Its inverse masses along x, y and z are 0.62, 0.21 and 0.24 per electron mass.
The relaxation and the bands in r²SCAN+rVV10 took 41.77 CPU core-hours.
In our DFT code, on that code's own k-mesh, r²SCAN without rVV10 gives a gap of 5.23 eV and the hybrid with 42.8% exact exchange 9.04 eV. That share is 1/ε∞, with ε∞ = 2.34 from r²SCAN's linear response for F2-1, since this one's own ε∞ wasn't calculated. Adding the shift gives 8.98 eV.
The density of states per eV and atom, smeared by 0.1 eV, against the energy in eV from the valence top. An orbital's share counts only what lies in the atoms' spheres. Energies with no states are left out. Columns: total, F p, Sb s, Sb p.
-7.8: 0.14 0.06 0.03 0.00
-7.6: 0.33 0.14 0.08 0.00
-7.4: 0.25 0.11 0.06 0.00
-7.2: 0.17 0.07 0.02 0.00
-7.0: 0.10 0.04 0.01 0.00
-6.8: 0.01 0.01 0.00 0.00
-6.6: 0.08 0.04 0.00 0.00
-6.4: 0.09 0.04 0.00 0.00
-6.2: 0.05 0.02 0.00 0.00
-6.0: 0.02 0.01 0.00 0.00
-5.6: 0.01 0.00 0.00 0.00
-5.4: 0.13 0.09 0.00 0.01
-5.2: 0.37 0.24 0.00 0.04
-5.0: 0.33 0.21 0.00 0.03
-4.8: 0.39 0.26 0.00 0.04
-4.6: 0.34 0.22 0.00 0.03
-4.4: 0.74 0.49 0.00 0.07
-4.2: 0.59 0.40 0.00 0.05
-4.0: 0.54 0.37 0.00 0.03
-3.8: 0.25 0.17 0.00 0.01
-3.6: 0.49 0.34 0.00 0.01
-3.4: 0.63 0.43 0.00 0.00
-3.2: 0.60 0.43 0.00 0.00
-3.0: 0.87 0.63 0.00 0.00
-2.8: 0.96 0.71 0.00 0.00
-2.6: 1.00 0.76 0.00 0.00
-2.4: 1.09 0.85 0.00 0.00
-2.2: 1.20 0.95 0.00 0.00
-2.0: 1.42 1.14 0.00 0.00
-1.8: 1.51 1.23 0.00 0.00
-1.6: 1.47 1.21 0.00 0.00
-1.4: 1.67 1.38 0.00 0.00
-1.2: 1.78 1.48 0.00 0.00
-1.0: 1.57 1.32 0.00 0.00
-0.8: 0.87 0.72 0.00 0.00
-0.6: 0.52 0.41 0.00 0.00
-0.4: 0.41 0.31 0.00 0.00
-0.2: 0.72 0.58 0.00 0.00
0.0: 0.26 0.22 0.00 0.00
0.2: 0.01 0.01 0.00 0.00
5.0: 0.01 0.00 0.00 0.00
5.2: 0.15 0.05 0.04 0.00
5.4: 0.17 0.05 0.04 0.00
5.6: 0.17 0.06 0.05 0.00
5.8: 0.19 0.07 0.05 0.00
6.0: 0.05 0.02 0.01 0.00

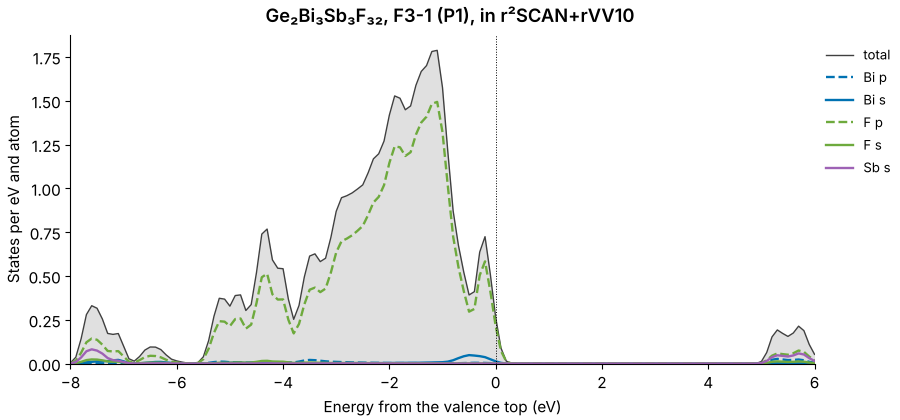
Density of states of F3-1, smeared by 0.1 eV. The gap on the k-mesh is 5.18 eV. The valence top has most weight on F p, and the conduction bottom on F p. No bands along a path were calculated for this cell of 40 atoms.

F3-2, an ordering of polymorph F3, has 40 atoms in the cell that was calculated.
Its relaxation, from the learned potential's structure, with the volume in Å³/atom, the pressure in GPa, the largest force in eV/Å and the energy in meV/atom above the last step's:
15.219 +2.86 0.736 +9.60
14.917 +3.15 0.752 +9.51
14.807 +0.38 0.147 +5.08
15.122 -0.47 0.158 +4.45
14.823 +0.21 0.080 +4.36
14.806 +0.26 0.078 +4.11
14.774 -0.09 0.162 +4.06
14.702 -0.31 0.307 +3.98
14.739 -0.04 0.245 +3.61
14.685 0.00 0.197 +3.47
14.536 +0.24 0.252 +3.38
14.513 +0.04 0.332 +3.14
14.558 +0.26 0.876 +3.93
14.539 -0.10 0.257 +2.83
14.503 +0.03 0.099 +2.59
14.414 -0.06 0.383 +2.34
14.307 -0.07 0.547 +2.37
14.306 +0.08 0.692 +2.51
14.343 +0.31 0.412 +2.22
14.293 +0.01 0.509 +1.85
14.251 +0.14 0.421 +2.21
14.270 +0.02 0.352 +1.42
14.266 -0.26 0.452 +1.46
14.228 +0.11 0.616 +1.32
14.131 +0.01 0.465 +0.84
14.142 +0.30 0.445 +1.03
14.133 -0.13 0.494 +0.45
14.172 +0.20 0.809 +0.90
14.101 +0.15 0.157 +0.06
14.084 +0.08 0.261 +0.05
14.122 +0.11 0.172 +0.01
14.108 0.00 0.107 -0.04
14.087 +0.11 0.064 -0.05
14.078 0.00 0.048 -0.06
14.078 +0.15 0.057 +0.03
14.361 -0.46 0.066 +0.32
14.146 +0.04 0.015 0.00
Relaxed:
P1; a 8.196, b 9.194, c 9.225, α 81.7, β 65.1, γ 63.9
Ge 0.131 0.147 0.692
Ge 0.846 0.959 0.259
Bi 0.145 0.581 0.444
Bi 0.688 0.396 0.111
Bi 0.314 0.920 0.338
Sb 0.602 0.517 0.554
Sb 0.268 0.334 0.032
Sb 0.718 0.768 0.886
F 0.895 0.289 0.831
F 0.813 0.134 0.121
F 0.643 0.854 0.718
F 0.053 0.997 0.271
F 0.748 0.384 0.358
F 0.033 0.313 0.065
F 0.844 0.514 0.535
F 0.294 0.187 0.199
F 0.139 0.804 0.522
F 0.436 0.366 0.299
F 0.570 0.687 0.405
F 0.969 0.619 0.735
F 0.174 0.034 0.846
F 0.357 0.995 0.550
F 0.418 0.166 0.876
F 0.647 0.935 0.242
F 0.895 0.787 0.390
F 0.025 0.131 0.567
F 0.789 0.651 0.057
F 0.510 0.349 0.999
F 0.462 0.893 0.046
F 0.817 0.916 0.884
F 0.222 0.496 0.889
F 0.372 0.505 0.559
F 0.685 0.095 0.422
F 0.625 0.603 0.906
F 0.637 0.338 0.679
F 0.368 0.664 0.248
F 0.122 0.497 0.202
F 0.440 0.677 0.717
F 0.026 0.830 0.095
F 0.208 0.300 0.616
Ge has 5 or 6 F at 1.70–1.93 Å; Bi has 7 to 9 F at 2.17–2.60 Å (uncounted ones from 2.64); Sb has 6 F at 1.85–1.93 Å.
By those neighbours, no two Ge share an anion; the Bi polyhedra share corners and edges with one another and form isolated groups; no two Sb share an anion. All the bonds between cations and anions together form a three-dimensional network.

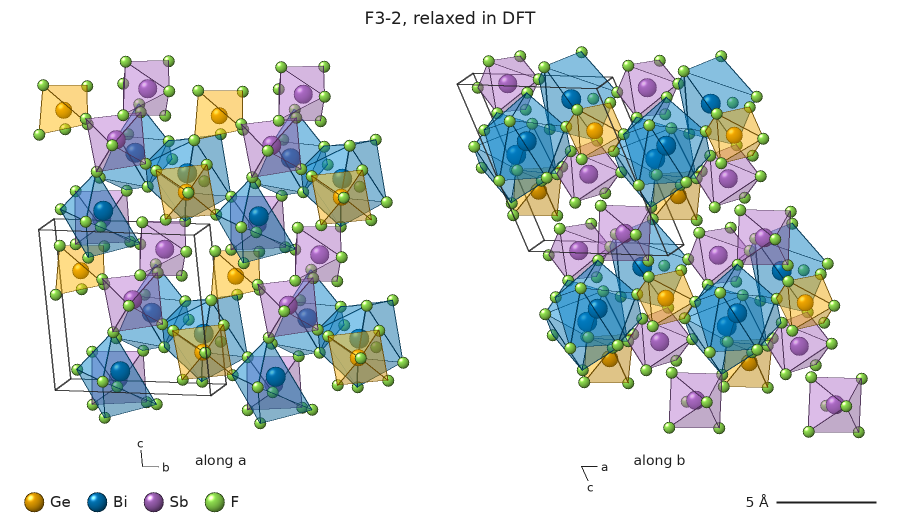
F3-2, relaxed in DFT, seen along a (left) and along b (right), with its conventional cell outlined. Polyhedra are drawn round Ge, Bi and Sb.

Volume 14.15 Å³/atom. Energy +8.9 meV/atom above DFT's lowest, where the learned potential had +6.1 above its own lowest of these.
On the final k-mesh, 4×3×3, the largest force is 0.016 eV/Å.
The gap is 4.59 eV, and the smallest direct one 4.61 eV.
The valence top lies at k = (0.000, 0.000, 0.333) in the calculated cell's axes, and is 98% F p. Its inverse masses along x, y and z are 0.04, 0.02 and -0.01 per electron mass.
The conduction bottom lies at k = (0.500, 0.000, 0.333) in the calculated cell's axes, and is 37% F p, 32% Sb s, 18% Bi p and 9% F s. Its inverse masses along x, y and z are 0.98, 0.44 and 0.41 per electron mass.
The relaxation and the bands in r²SCAN+rVV10 took 20.3 CPU core-hours.
In our DFT code, on that code's own k-mesh, r²SCAN without rVV10 gives a gap of 4.64 eV and the hybrid with 42.8% exact exchange 8.72 eV. That share is 1/ε∞, with ε∞ = 2.34 from r²SCAN's linear response for F2-1, since this one's own ε∞ wasn't calculated. Adding the shift gives 8.67 eV.
The density of states per eV and atom, smeared by 0.1 eV, against the energy in eV from the valence top. An orbital's share counts only what lies in the atoms' spheres. Energies with no states are left out. Columns: total, F p, Ge s, Sb s, Sb p, Bi s.
-8.0: 0.19 0.08 0.00 0.05 0.00 0.01
-7.8: 0.17 0.07 0.00 0.05 0.00 0.01
-7.6: 0.15 0.06 0.00 0.03 0.00 0.02
-7.4: 0.07 0.03 0.00 0.01 0.00 0.01
-7.2: 0.02 0.01 0.00 0.00 0.00 0.00
-7.0: 0.19 0.09 0.05 0.00 0.00 0.01
-6.8: 0.06 0.03 0.02 0.00 0.00 0.00
-6.6: 0.10 0.05 0.02 0.00 0.00 0.00
-6.4: 0.11 0.05 0.02 0.00 0.00 0.01
-6.2: 0.04 0.02 0.01 0.00 0.00 0.00
-6.0: 0.06 0.04 0.00 0.00 0.01 0.00
-5.8: 0.11 0.07 0.00 0.00 0.01 0.00
-5.6: 0.18 0.11 0.00 0.00 0.02 0.00
-5.4: 0.20 0.13 0.00 0.00 0.02 0.00
-5.2: 0.33 0.22 0.00 0.00 0.04 0.00
-5.0: 0.52 0.34 0.00 0.00 0.06 0.01
-4.8: 0.50 0.33 0.00 0.00 0.05 0.00
-4.6: 0.66 0.44 0.00 0.00 0.06 0.00
-4.4: 0.36 0.24 0.00 0.00 0.02 0.00
-4.2: 0.42 0.29 0.00 0.00 0.01 0.00
-4.0: 0.56 0.38 0.00 0.00 0.01 0.00
-3.8: 0.53 0.36 0.00 0.00 0.00 0.00
-3.6: 0.66 0.47 0.00 0.00 0.00 0.00
-3.4: 0.83 0.60 0.00 0.00 0.00 0.00
-3.2: 0.93 0.69 0.00 0.00 0.00 0.00
-3.0: 0.92 0.70 0.00 0.00 0.00 0.00
-2.8: 1.00 0.77 0.00 0.00 0.00 0.00
-2.6: 1.19 0.93 0.00 0.00 0.00 0.00
-2.4: 1.40 1.12 0.00 0.00 0.00 0.00
-2.2: 1.42 1.14 0.00 0.00 0.00 0.00
-2.0: 1.49 1.21 0.00 0.00 0.00 0.00
-1.8: 1.39 1.14 0.00 0.00 0.00 0.01
-1.6: 1.36 1.12 0.00 0.00 0.00 0.01
-1.4: 1.80 1.50 0.00 0.00 0.00 0.01
-1.2: 1.36 1.15 0.00 0.00 0.00 0.01
-1.0: 0.64 0.53 0.00 0.00 0.00 0.02
-0.8: 0.48 0.38 0.00 0.00 0.00 0.03
-0.6: 0.38 0.28 0.00 0.00 0.00 0.05
-0.4: 0.34 0.27 0.00 0.00 0.00 0.02
-0.2: 0.44 0.35 0.00 0.00 0.00 0.02
0.0: 0.28 0.23 0.00 0.00 0.00 0.00
0.2: 0.02 0.02 0.00 0.00 0.00 0.00
4.6: 0.05 0.02 0.00 0.01 0.00 0.00
4.8: 0.12 0.04 0.00 0.03 0.00 0.00
5.0: 0.10 0.03 0.00 0.03 0.00 0.00
5.2: 0.19 0.07 0.00 0.05 0.00 0.00
5.4: 0.21 0.08 0.00 0.06 0.00 0.00
5.6: 0.07 0.02 0.00 0.02 0.00 0.00
5.8: 0.04 0.01 0.00 0.00 0.00 0.00
6.0: 0.15 0.03 0.01 0.01 0.00 0.00

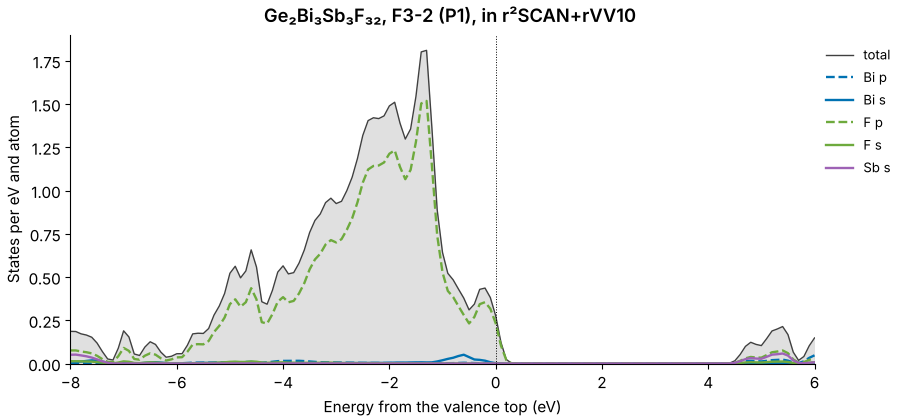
Density of states of F3-2, smeared by 0.1 eV. The gap on the k-mesh is 4.59 eV. The valence top has most weight on F p, and the conduction bottom on F p. No bands along a path were calculated for this cell of 40 atoms.

S10, an ordered state, has 40 atoms in the cell that was calculated.
Relaxed:
P1; a 8.326, b 9.139, c 9.197, α 79.5, β 70.3, γ 66.3
Ge 0.872 0.326 0.901
Ge 0.316 0.111 0.184
Bi 0.940 0.449 0.444
Bi 0.097 0.057 0.634
Bi 0.651 0.665 0.085
Sb 0.659 0.933 0.634
Sb 0.114 0.753 0.055
Sb 0.377 0.540 0.517
F 0.879 0.223 0.076
F 0.113 0.915 0.893
F 0.270 0.076 0.030
F 0.884 0.768 0.033
F 0.901 0.912 0.628
F 0.822 0.181 0.827
F 0.147 0.574 0.488
F 0.858 0.443 0.716
F 0.784 0.542 0.259
F 0.595 0.527 0.556
F 0.420 0.681 0.334
F 0.101 0.282 0.236
F 0.109 0.213 0.798
F 0.633 0.455 0.983
F 0.555 0.101 0.765
F 0.342 0.750 0.065
F 0.111 0.585 0.213
F 0.929 0.483 0.945
F 0.886 0.227 0.522
F 0.254 0.735 0.621
F 0.660 0.786 0.814
F 0.528 0.933 0.152
F 0.665 0.062 0.452
F 0.189 0.251 0.500
F 0.243 0.596 0.912
F 0.233 0.006 0.356
F 0.327 0.407 0.690
F 0.438 0.227 0.171
F 0.768 0.748 0.515
F 0.508 0.378 0.379
F 0.987 0.900 0.208
F 0.422 0.938 0.644
Ge has 5 or 6 F at 1.70–1.85 Å; Bi has 8 or 9 F at 2.14–2.61 Å (uncounted ones from 2.70); Sb has 6 F at 1.85–1.95 Å.
By those neighbours, no two Ge share an anion; the Bi polyhedra share corners and edges with one another and form isolated groups; no two Sb share an anion. All the bonds between cations and anions together form a three-dimensional network.
Volume 15.06 Å³/atom. Energy +9.7 meV/atom above DFT's lowest, where the learned potential had +3.4 above its own lowest of these.
On the final k-mesh, 3×3×3, the largest force is 0.027 eV/Å.
The gap is 5.03 eV, and the smallest direct one 5.13 eV.
The valence top lies at k = (0.000, 0.000, 0.333) in the calculated cell's axes, and is 65% F p and 29% Bi s. Its inverse masses along x, y and z are 0.47, 0.29 and 0.18 per electron mass.
The conduction bottom lies at k = (0.333, 0.333, 0.000) in the calculated cell's axes, and is 34% F p, 31% Sb s, 22% Bi p and 9% F s. Its inverse masses along x, y and z are 1.04, 0.41 and 0.70 per electron mass.
The relaxation and the bands in r²SCAN+rVV10 took 37.98 CPU core-hours.
In our DFT code, on that code's own k-mesh, r²SCAN without rVV10 gives a gap of 5.06 eV and the hybrid with 42.8% exact exchange 8.68 eV. That share is 1/ε∞, with ε∞ = 2.34 from r²SCAN's linear response for F2-1, since this one's own ε∞ wasn't calculated. Adding the shift gives 8.64 eV.

S227, an ordered state, has 40 atoms in the cell that was calculated.
Relaxed:
P1; a 8.004, b 8.224, c 10.102, α 104.7, β 112.3, γ 92.4
Ge 0.685 0.593 0.420
Ge 0.199 0.431 0.609
Bi 0.327 0.595 0.028
Bi 0.957 0.356 0.183
Bi 0.739 0.601 0.838
Sb 0.038 0.890 0.283
Sb 0.748 0.090 0.732
Sb 0.431 0.100 0.072
F 0.220 0.408 0.791
F 0.208 0.952 0.481
F 0.621 0.034 0.525
F 0.540 0.150 0.762
F 0.689 0.141 0.121
F 0.474 0.235 0.266
F 0.838 0.952 0.322
F 0.040 0.645 0.908
F 0.976 0.062 0.730
F 0.393 0.967 0.881
F 0.781 0.468 0.009
F 0.873 0.822 0.072
F 0.181 0.058 0.027
F 0.420 0.308 0.014
F 0.090 0.108 0.259
F 0.986 0.659 0.287
F 0.811 0.330 0.752
F 0.698 0.862 0.741
F 0.467 0.898 0.136
F 0.462 0.603 0.399
F 0.432 0.422 0.656
F 0.832 0.779 0.506
F 0.220 0.809 0.216
F 0.510 0.651 0.922
F 0.614 0.612 0.230
F 0.161 0.432 0.113
F 0.735 0.530 0.587
F 0.146 0.631 0.655
F 0.805 0.433 0.364
F 0.183 0.446 0.428
F 0.041 0.250 0.524
F 0.869 0.149 0.950
Ge has 5 F at 1.70–1.83 Å; Bi has 7 or 8 F at 2.14–2.56 Å; Sb has 6 F at 1.85–1.95 Å.
By those neighbours, no two Ge share an anion; the Bi polyhedra share corners with one another and form chains; no two Sb share an anion. All the bonds between cations and anions together form a three-dimensional network.
Volume 14.69 Å³/atom. Energy +19.9 meV/atom above DFT's lowest, where the learned potential had +11.9 above its own lowest of these.
On the final k-mesh, 3×3×3, the largest force is 0.027 eV/Å.
The gap is 4.72 eV, and the smallest direct one 4.75 eV.
The valence top lies at k = (0.000, 0.000, 0.333) in the calculated cell's axes, and is 66% F p and 28% Bi s. Its inverse masses along x, y and z are 1.69, 0.20 and 0.15 per electron mass.
The conduction bottom lies at k = (0.000, 0.333, 0.333) in the calculated cell's axes, and is 35% F p, 30% Sb s, 21% Bi p and 9% F s. Its inverse masses along x, y and z are 0.40, 1.19 and 0.55 per electron mass.
The relaxation and the bands in r²SCAN+rVV10 took 33.5 CPU core-hours.
In our DFT code, on that code's own k-mesh, r²SCAN without rVV10 gives a gap of 4.68 eV and the hybrid with 42.8% exact exchange 8.23 eV. That share is 1/ε∞, with ε∞ = 2.34 from r²SCAN's linear response for F2-1, since this one's own ε∞ wasn't calculated. Adding the shift gives 8.27 eV.

S30, an ordered state, has 40 atoms in the cell that was calculated.
Relaxed:
P1; a 8.302, b 9.221, c 9.412, α 75.2, β 65.2, γ 65.4
Ge 0.232 0.858 0.663
Ge 0.460 0.234 0.836
Bi 0.403 0.446 0.437
Bi 0.203 0.592 0.099
Bi 0.341 0.145 0.254
Sb 0.682 0.694 0.024
Sb 0.877 0.051 0.246
Sb 0.857 0.470 0.558
F 0.420 0.426 0.878
F 0.200 0.736 0.850
F 0.662 0.153 0.685
F 0.666 0.016 0.243
F 0.923 0.586 0.353
F 0.868 0.714 0.079
F 0.649 0.464 0.524
F 0.490 0.857 0.157
F 0.358 0.220 0.455
F 0.049 0.880 0.117
F 0.020 0.281 0.452
F 0.331 0.342 0.703
F 0.001 0.980 0.714
F 0.295 0.945 0.459
F 0.703 0.849 0.853
F 0.091 0.072 0.256
F 0.711 0.230 0.367
F 0.382 0.920 0.691
F 0.155 0.361 0.141
F 0.485 0.661 0.989
F 0.562 0.152 0.989
F 0.304 0.133 0.936
F 0.870 0.526 0.907
F 0.074 0.488 0.571
F 0.864 0.910 0.428
F 0.423 0.378 0.196
F 0.701 0.661 0.649
F 0.238 0.647 0.302
F 0.641 0.545 0.210
F 0.815 0.342 0.748
F 0.881 0.193 0.066
F 0.288 0.681 0.582
Ge has 5 F at 1.70–1.82 Å; Bi has 9 F at 2.22–2.65 Å; Sb has 6 F at 1.86–1.94 Å.
By those neighbours, no two Ge share an anion; the Bi polyhedra share edges with one another and form isolated groups; no two Sb share an anion. All the bonds between cations and anions together form a three-dimensional network.
Volume 14.80 Å³/atom. Energy +12.6 meV/atom above DFT's lowest, where the learned potential had +5.9 above its own lowest of these.
On the final k-mesh, 4×3×3, the largest force is 0.027 eV/Å.
The gap is 4.83 eV, and the smallest direct one 4.90 eV.
The valence top lies at k = (0.000, 0.000, 0.333) in the calculated cell's axes, and is 67% F p and 28% Bi s. Its inverse masses along x, y and z are 0.19, 0.43 and 0.09 per electron mass.
The conduction bottom lies at k = (0.500, 0.000, 0.000) in the calculated cell's axes, and is 35% F p, 32% Sb s, 21% Bi p and 9% F s. Its inverse masses along x, y and z are 1.23, 0.61 and 0.59 per electron mass.
The relaxation and the bands in r²SCAN+rVV10 took 4597 s on 60 CPU cores (AMD EPYC).
In our DFT code, on that code's own k-mesh, r²SCAN without rVV10 gives a gap of 4.93 eV and the hybrid with 42.8% exact exchange 8.59 eV. That share is 1/ε∞, with ε∞ = 2.34 from r²SCAN's linear response for F2-1, since this one's own ε∞ wasn't calculated. Adding the shift gives 8.48 eV.

S344, an ordered state, has 40 atoms in the cell that was calculated.
Relaxed:
P1; a 5.832, b 9.560, c 12.378, α 67.9, β 77.1, γ 73.7
Ge 0.395 0.271 0.065
Ge 0.210 0.945 0.925
Bi 0.194 0.309 0.371
Bi 0.340 0.823 0.509
Bi 0.863 0.060 0.235
Sb 0.596 0.676 0.216
Sb 0.556 0.306 0.635
Sb 0.858 0.707 0.737
F 0.245 0.396 0.145
F 0.129 0.208 0.074
F 0.376 0.379 0.501
F 0.027 0.636 0.608
F 0.839 0.499 0.281
F 0.568 0.215 0.310
F 0.336 0.845 0.167
F 0.982 0.889 0.635
F 0.431 0.024 0.933
F 0.712 0.663 0.067
F 0.576 0.107 0.635
F 0.952 0.027 0.998
F 0.682 0.294 0.075
F 0.104 0.897 0.377
F 0.144 0.641 0.805
F 0.759 0.239 0.749
F 0.424 0.345 0.917
F 0.640 0.910 0.385
F 0.585 0.796 0.650
F 0.490 0.080 0.165
F 0.021 0.191 0.305
F 0.496 0.672 0.376
F 0.540 0.519 0.608
F 0.842 0.318 0.516
F 0.686 0.814 0.840
F 0.746 0.527 0.819
F 0.381 0.542 0.251
F 0.810 0.802 0.200
F 0.264 0.309 0.735
F 0.246 0.752 0.996
F 0.261 0.071 0.492
F 0.171 0.984 0.785
Ge has 4 or 5 F at 1.69–1.79 Å; Bi has 6 to 8 F at 2.16–2.58 Å; Sb has 6 F at 1.85–1.96 Å.
By those neighbours, no two Ge share an anion; the Bi polyhedra share corners with one another and form chains; no two Sb share an anion. All the bonds between cations and anions together form isolated groups and sheets.
Volume 15.21 Å³/atom. Energy +27.2 meV/atom above DFT's lowest, where the learned potential had +13.7 above its own lowest of these.
On the final k-mesh, 4×3×2, the largest force is 0.033 eV/Å.
The gap is 4.96 eV, and the smallest direct one 5.00 eV.
The valence top lies at k = (0.000, 0.333, 0.000) in the calculated cell's axes, and is 66% F p, 26% Bi s and 4% Bi p. Its inverse masses along x, y and z are 0.44, 0.09 and 0.08 per electron mass.
The conduction bottom lies at k = (0.000, 0.000, 0.500) in the calculated cell's axes, and is 34% F p, 31% Sb s, 21% Bi p and 9% F s. Its inverse masses along x, y and z are 1.05, 1.40 and 0.27 per electron mass.
The relaxation and the bands in r²SCAN+rVV10 took 2328 s on 60 CPU cores (Intel(R) Xeon(R) Processor).
In our DFT code, on that code's own k-mesh, r²SCAN without rVV10 gives a gap of 4.98 eV and the hybrid with 42.8% exact exchange 8.59 eV. That share is 1/ε∞, with ε∞ = 2.34 from r²SCAN's linear response for F2-1, since this one's own ε∞ wasn't calculated. Adding the shift gives 8.57 eV.

S38, an ordered state, has 40 atoms in the cell that was calculated.
Relaxed:
P1; a 6.146, b 8.831, c 11.726, α 85.8, β 80.3, γ 78.8
Ge 0.598 0.836 0.184
Ge 0.032 0.882 0.537
Bi 0.431 0.099 0.489
Bi 0.091 0.465 0.707
Bi 0.638 0.129 0.807
Sb 0.032 0.253 0.049
Sb 0.670 0.464 0.453
Sb 0.473 0.660 0.910
F 0.998 0.732 0.645
F 0.395 0.728 0.209
F 0.750 0.913 0.504
F 0.215 0.732 0.013
F 0.685 0.265 0.536
F 0.293 0.153 0.945
F 0.726 0.601 0.792
F 0.489 0.381 0.367
F 0.934 0.388 0.355
F 0.052 0.077 0.149
F 0.534 0.961 0.299
F 0.567 0.970 0.073
F 0.764 0.356 0.132
F 0.868 0.752 0.183
F 0.674 0.681 0.012
F 0.637 0.662 0.383
F 0.836 0.522 0.561
F 0.494 0.449 0.951
F 0.862 0.153 0.962
F 0.191 0.293 0.569
F 0.494 0.866 0.851
F 0.131 0.759 0.425
F 0.924 0.013 0.660
F 0.419 0.335 0.758
F 0.461 0.071 0.672
F 0.285 0.645 0.798
F 0.214 0.343 0.124
F 0.868 0.289 0.750
F 0.317 0.881 0.568
F 0.407 0.535 0.563
F 0.085 0.057 0.449
F 0.024 0.414 0.927
Ge has 4 or 6 F at 1.68–1.86 Å; Bi has 6 to 9 F at 2.14–2.56 Å (uncounted ones from 2.63); Sb has 6 F at 1.86–1.95 Å.
By those neighbours, no two Ge share an anion; the Bi polyhedra share corners with one another and form chains; no two Sb share an anion. All the bonds between cations and anions together form sheets.
Volume 15.37 Å³/atom. Energy +17.5 meV/atom above DFT's lowest, where the learned potential had +6.1 above its own lowest of these.
On the final k-mesh, 4×3×2, the largest force is 0.036 eV/Å.
The gap is 5.42 eV, and the smallest direct one 5.44 eV.
The valence top lies at k = (0.000, 0.000, 0.500) in the calculated cell's axes, and is 64% F p, 28% Bi s and 4% Bi p. Its inverse masses along x, y and z are -0.09, 0.71 and 0.05 per electron mass.
The conduction bottom lies at k = (0.000, 0.333, 0.500) in the calculated cell's axes, and is 37% F p, 31% Sb s, 19% Bi p and 9% F s. Its inverse masses along x, y and z are 0.79, 0.07 and 0.69 per electron mass.
The relaxation and the bands in r²SCAN+rVV10 took 35.73 CPU core-hours.
In our DFT code, on that code's own k-mesh, r²SCAN without rVV10 gives a gap of 5.44 eV and the hybrid with 42.8% exact exchange 9.04 eV. That share is 1/ε∞, with ε∞ = 2.34 from r²SCAN's linear response for F2-1, since this one's own ε∞ wasn't calculated. Adding the shift gives 9.02 eV.

S4, an ordered state, has 40 atoms in the cell that was calculated.
Its relaxation, from the learned potential's structure, with the volume in Å³/atom, the pressure in GPa, the largest force in eV/Å and the energy in meV/atom above the last step's:
14.911 +2.70 0.664 +5.44
14.614 +3.25 0.690 +5.43
14.723 +0.02 0.140 +0.96
14.806 -0.28 0.117 +0.86
14.724 +0.01 0.050 +0.42
14.654 +0.03 0.059 +0.31
14.633 -0.09 0.057 +0.15
14.622 -0.13 0.058 +0.09
14.558 +0.01 0.069 +0.05
14.570 -0.04 0.053 +0.02
14.543 -0.10 0.033 0.00
Relaxed:
P1; a 8.096, b 8.566, c 9.272, α 81.5, β 66.7, γ 81.8
Ge 0.251 0.114 0.340
Ge 0.872 0.261 0.993
Bi 0.888 0.424 0.621
Bi 0.751 0.112 0.372
Bi 0.385 0.298 0.969
Sb 0.415 0.563 0.533
Sb 0.051 0.695 0.168
Sb 0.675 0.880 0.759
F 0.847 0.667 0.135
F 0.839 0.068 0.106
F 0.774 0.885 0.908
F 0.626 0.282 0.055
F 0.511 0.389 0.409
F 0.461 0.101 0.366
F 0.184 0.541 0.529
F 0.285 0.316 0.236
F 0.614 0.432 0.807
F 0.045 0.138 0.291
F 0.358 0.398 0.710
F 0.834 0.698 0.675
F 0.122 0.856 0.003
F 0.187 0.532 0.026
F 0.369 0.057 0.139
F 0.111 0.224 0.951
F 0.901 0.453 0.887
F 0.254 0.702 0.214
F 0.580 0.907 0.597
F 0.908 0.844 0.322
F 0.533 0.082 0.818
F 0.492 0.756 0.891
F 0.202 0.928 0.432
F 0.646 0.580 0.542
F 0.833 0.330 0.181
F 0.855 0.000 0.600
F 0.483 0.708 0.354
F 0.755 0.282 0.530
F 0.127 0.216 0.513
F 0.305 0.710 0.680
F 0.891 0.194 0.811
F 0.983 0.527 0.341
Ge has 6 F at 1.71–1.87 Å; Bi has 8 or 9 F at 2.18–2.58 Å; Sb has 6 F at 1.85–1.97 Å.
By those neighbours, no two Ge share an anion; the Bi polyhedra share corners with one another and form isolated groups; no two Sb share an anion. All the bonds between cations and anions together form a three-dimensional network.

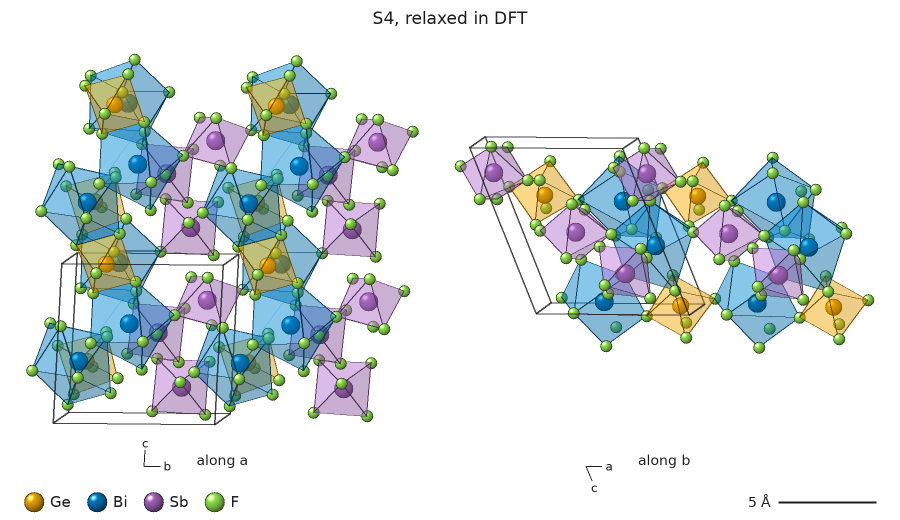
S4, relaxed in DFT, seen along a (left) and along b (right), with its conventional cell outlined. Polyhedra are drawn round Ge, Bi and Sb.

Volume 14.54 Å³/atom. Energy +1.8 meV/atom above DFT's lowest, where the learned potential had +2.1 above its own lowest of these.
On the final k-mesh, 3×3×3, the largest force is 0.033 eV/Å.
The gap is 5.24 eV, and the smallest direct one 5.26 eV.
The valence top lies at k = (0.000, 0.000, 0.000) in the calculated cell's axes, and is 79% F p and 17% Bi s. Its inverse masses along x, y and z are 0.32, 0.12 and 0.28 per electron mass.
The conduction bottom lies at k = (0.333, -0.333, 0.333) in the calculated cell's axes, and is 37% F p, 30% Sb s, 20% Bi p and 8% F s. Its inverse masses along x, y and z are 0.37, 0.92 and 0.50 per electron mass.
The relaxation and the bands in r²SCAN+rVV10 took 32.48 CPU core-hours.
In our DFT code, on that code's own k-mesh, r²SCAN without rVV10 gives a gap of 5.23 eV and the hybrid with 42.8% exact exchange 8.99 eV. That share is 1/ε∞, with ε∞ = 2.34 from r²SCAN's linear response for F2-1, since this one's own ε∞ wasn't calculated. Adding the shift gives 9.00 eV.
The density of states per eV and atom, smeared by 0.1 eV, against the energy in eV from the valence top. An orbital's share counts only what lies in the atoms' spheres. Energies with no states are left out. Columns: total, F p, Sb s, Sb p.
-7.8: 0.04 0.02 0.01 0.00
-7.6: 0.19 0.08 0.05 0.00
-7.4: 0.15 0.07 0.04 0.00
-7.2: 0.39 0.17 0.08 0.00
-7.0: 0.18 0.08 0.02 0.00
-6.8: 0.16 0.07 0.01 0.00
-6.6: 0.06 0.02 0.00 0.00
-6.4: 0.04 0.02 0.00 0.00
-6.2: 0.04 0.01 0.00 0.00
-6.0: 0.01 0.00 0.00 0.00
-5.4: 0.14 0.09 0.00 0.01
-5.2: 0.18 0.12 0.00 0.01
-5.0: 0.16 0.11 0.00 0.01
-4.8: 0.36 0.23 0.00 0.03
-4.6: 0.54 0.35 0.00 0.04
-4.4: 0.85 0.56 0.00 0.06
-4.2: 0.60 0.40 0.00 0.04
-4.0: 0.54 0.36 0.00 0.04
-3.8: 0.45 0.30 0.00 0.03
-3.6: 0.37 0.25 0.00 0.02
-3.4: 0.44 0.30 0.00 0.01
-3.2: 0.68 0.49 0.00 0.01
-3.0: 0.74 0.54 0.00 0.00
-2.8: 0.81 0.60 0.00 0.00
-2.6: 0.95 0.72 0.00 0.00
-2.4: 1.05 0.81 0.00 0.00
-2.2: 1.17 0.92 0.00 0.00
-2.0: 1.31 1.04 0.00 0.00
-1.8: 1.53 1.23 0.00 0.00
-1.6: 1.65 1.35 0.00 0.00
-1.4: 1.67 1.38 0.00 0.00
-1.2: 1.63 1.36 0.00 0.00
-1.0: 1.61 1.35 0.00 0.00
-0.8: 1.17 0.98 0.00 0.00
-0.6: 0.90 0.74 0.00 0.00
-0.4: 0.58 0.46 0.00 0.00
-0.2: 0.40 0.32 0.00 0.00
0.0: 0.23 0.18 0.00 0.00
0.2: 0.01 0.01 0.00 0.00
5.2: 0.09 0.03 0.02 0.00
5.4: 0.18 0.06 0.04 0.00
5.6: 0.19 0.06 0.04 0.00
5.8: 0.14 0.04 0.03 0.00
6.0: 0.13 0.04 0.03 0.00

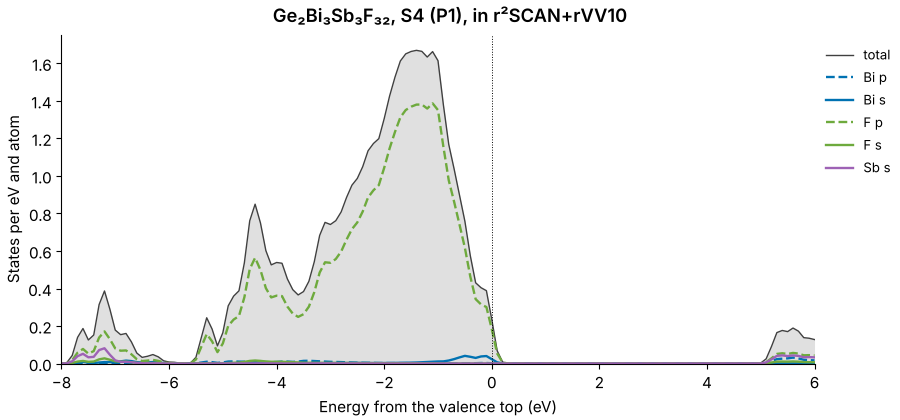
Density of states of S4, smeared by 0.1 eV. The gap on the k-mesh is 5.24 eV. The valence top has most weight on F p, and the conduction bottom on F p. No bands along a path were calculated for this cell of 40 atoms.

S5, an ordered state, has 40 atoms in the cell that was calculated.
Its relaxation, from the learned potential's structure, with the volume in Å³/atom, the pressure in GPa, the largest force in eV/Å and the energy in meV/atom above the last step's:
15.164 +2.67 0.676 +4.42
14.863 +3.29 0.696 +4.75
15.112 +0.06 0.124 +0.30
15.152 -0.12 0.133 +0.34
15.120 +0.01 0.024 0.00
Relaxed:
P1; a 8.153, b 8.844, c 9.562, α 87.5, β 64.9, γ 76.0
Ge 0.399 0.898 0.328
Ge 0.141 0.701 0.001
Bi 0.494 0.593 0.609
Bi 0.879 0.866 0.364
Bi 0.642 0.716 0.970
Sb 0.038 0.452 0.568
Sb 0.761 0.295 0.172
Sb 0.607 0.118 0.738
F 0.973 0.366 0.133
F 0.047 0.895 0.100
F 0.371 0.109 0.884
F 0.347 0.691 0.040
F 0.981 0.669 0.520
F 0.183 0.865 0.340
F 0.238 0.781 0.816
F 0.517 0.700 0.241
F 0.800 0.429 0.586
F 0.636 0.919 0.292
F 0.918 0.545 0.776
F 0.515 0.289 0.640
F 0.886 0.155 0.999
F 0.690 0.459 0.051
F 0.461 0.947 0.126
F 0.919 0.720 0.992
F 0.247 0.515 0.904
F 0.535 0.244 0.223
F 0.853 0.084 0.576
F 0.823 0.139 0.304
F 0.715 0.937 0.823
F 0.645 0.257 0.856
F 0.297 0.083 0.411
F 0.635 0.434 0.358
F 0.034 0.641 0.198
F 0.586 0.975 0.601
F 0.145 0.389 0.360
F 0.713 0.684 0.442
F 0.360 0.808 0.513
F 0.078 0.263 0.654
F 0.596 0.689 0.755
F 0.262 0.494 0.556
Ge has 6 F at 1.70–1.86 Å; Bi has 7 or 8 F at 2.13–2.50 Å; Sb has 6 F at 1.85–1.96 Å.
By those neighbours, no two Ge share an anion; the Bi polyhedra share corners with one another and form isolated groups; no two Sb share an anion. All the bonds between cations and anions together form a three-dimensional network.

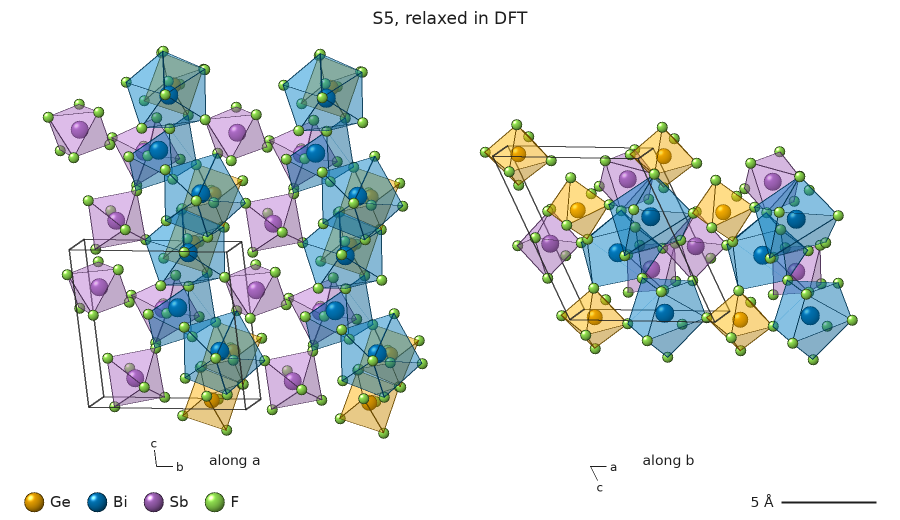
S5, relaxed in DFT, seen along a (left) and along b (right), with its conventional cell outlined. Polyhedra are drawn round Ge, Bi and Sb.

Volume 15.12 Å³/atom. Energy +4.3 meV/atom above DFT's lowest, where the learned potential had +2.3 above its own lowest of these.
On the final k-mesh, 3×3×3, the largest force is 0.022 eV/Å.
The gap is 5.33 eV, and the smallest direct one 5.34 eV.
The valence top lies at k = (0.000, 0.333, 0.333) in the calculated cell's axes, and is 75% F p and 20% Bi s. Its inverse masses along x, y and z are 0.33, 0.23 and 0.17 per electron mass.
The conduction bottom lies at k = (-0.333, 0.333, 0.000) in the calculated cell's axes, and is 37% F p, 31% Sb s, 19% Bi p and 9% F s. Its inverse masses along x, y and z are 0.37, 0.56 and 0.54 per electron mass.
The relaxation and the bands in r²SCAN+rVV10 took 1603 s on 60 CPU cores (AMD EPYC).
In our DFT code, on that code's own k-mesh, r²SCAN without rVV10 gives a gap of 5.31 eV and the hybrid with 42.8% exact exchange 9.04 eV. That share is 1/ε∞, with ε∞ = 2.34 from r²SCAN's linear response for F2-1, since this one's own ε∞ wasn't calculated. Adding the shift gives 9.07 eV.
The density of states per eV and atom, smeared by 0.1 eV, against the energy in eV from the valence top. An orbital's share counts only what lies in the atoms' spheres. Energies with no states are left out. Columns: total, F p, Ge p, Sb s, Sb p, Bi p.
-7.6: 0.13 0.06 0.00 0.04 0.00 0.00
-7.4: 0.28 0.12 0.00 0.08 0.00 0.00
-7.2: 0.18 0.08 0.00 0.04 0.00 0.00
-7.0: 0.28 0.13 0.00 0.04 0.00 0.00
-6.8: 0.13 0.06 0.00 0.01 0.00 0.00
-6.6: 0.14 0.06 0.00 0.01 0.00 0.00
-6.4: 0.03 0.01 0.00 0.00 0.00 0.00
-6.2: 0.04 0.02 0.00 0.00 0.00 0.00
-6.0: 0.03 0.01 0.00 0.00 0.00 0.00
-5.8: 0.01 0.00 0.00 0.00 0.00 0.00
-5.4: 0.02 0.01 0.00 0.00 0.00 0.00
-5.2: 0.12 0.08 0.01 0.00 0.01 0.01
-5.0: 0.34 0.22 0.01 0.00 0.03 0.01
-4.8: 0.30 0.20 0.01 0.00 0.02 0.01
-4.6: 0.37 0.24 0.01 0.00 0.03 0.01
-4.4: 0.59 0.39 0.02 0.00 0.05 0.01
-4.2: 0.81 0.54 0.05 0.00 0.05 0.01
-4.0: 0.72 0.48 0.04 0.00 0.05 0.01
-3.8: 0.25 0.17 0.02 0.00 0.01 0.00
-3.6: 0.39 0.26 0.00 0.00 0.03 0.01
-3.4: 0.57 0.38 0.00 0.00 0.02 0.02
-3.2: 0.44 0.31 0.00 0.00 0.01 0.01
-3.0: 0.60 0.43 0.00 0.00 0.00 0.01
-2.8: 0.91 0.66 0.00 0.00 0.00 0.01
-2.6: 0.95 0.71 0.00 0.00 0.00 0.01
-2.4: 0.97 0.75 0.00 0.00 0.00 0.00
-2.2: 1.08 0.84 0.00 0.00 0.00 0.00
-2.0: 1.25 0.99 0.00 0.00 0.00 0.00
-1.8: 1.50 1.21 0.00 0.00 0.00 0.00
-1.6: 1.62 1.32 0.00 0.00 0.00 0.00
-1.4: 1.71 1.41 0.00 0.00 0.00 0.00
-1.2: 1.46 1.21 0.00 0.00 0.00 0.00
-1.0: 1.75 1.46 0.00 0.00 0.00 0.00
-0.8: 1.79 1.51 0.00 0.00 0.00 0.00
-0.6: 0.81 0.67 0.00 0.00 0.00 0.00
-0.4: 0.56 0.44 0.00 0.00 0.00 0.00
-0.2: 0.60 0.48 0.00 0.00 0.00 0.00
0.0: 0.24 0.18 0.00 0.00 0.00 0.00
0.2: 0.01 0.01 0.00 0.00 0.00 0.00
5.2: 0.03 0.01 0.00 0.01 0.00 0.00
5.4: 0.16 0.05 0.00 0.04 0.00 0.02
5.6: 0.18 0.06 0.00 0.05 0.00 0.02
5.8: 0.16 0.05 0.00 0.04 0.00 0.02
6.0: 0.16 0.05 0.00 0.04 0.00 0.02
6.2: 0.07 0.02 0.00 0.01 0.00 0.01
6.4: 0.14 0.03 0.00 0.01 0.00 0.05
6.6: 0.23 0.04 0.00 0.01 0.00 0.08
6.8: 0.15 0.03 0.00 0.00 0.00 0.06
7.0: 0.30 0.05 0.00 0.00 0.00 0.14
7.2: 0.28 0.05 0.00 0.01 0.00 0.13
7.4: 0.20 0.04 0.00 0.01 0.00 0.09
7.6: 0.23 0.05 0.00 0.01 0.00 0.10
7.8: 0.21 0.05 0.00 0.01 0.00 0.08
8.0: 0.09 0.02 0.00 0.00 0.00 0.03
8.2: 0.18 0.04 0.00 0.00 0.00 0.06
8.4: 0.09 0.02 0.00 0.00 0.00 0.03
8.6: 0.18 0.05 0.00 0.00 0.00 0.06
8.8: 0.18 0.05 0.00 0.00 0.00 0.05
9.0: 0.16 0.05 0.00 0.00 0.00 0.04
9.2: 0.13 0.04 0.00 0.00 0.00 0.03
9.4: 0.01 0.00 0.00 0.00 0.00 0.00
10.4: 0.03 0.01 0.00 0.00 0.00 0.00
10.6: 0.22 0.03 0.00 0.00 0.03 0.00
10.8: 0.29 0.04 0.00 0.00 0.05 0.01
11.0: 0.31 0.05 0.00 0.00 0.06 0.01
11.2: 0.31 0.05 0.00 0.00 0.07 0.01
11.4: 0.28 0.05 0.00 0.00 0.07 0.01
11.6: 0.33 0.06 0.00 0.00 0.09 0.01
11.8: 0.30 0.05 0.00 0.00 0.08 0.01
12.0: 0.30 0.05 0.00 0.00 0.08 0.01
12.2: 0.28 0.05 0.00 0.00 0.06 0.01
12.4: 0.19 0.03 0.01 0.00 0.03 0.00
12.6: 0.26 0.04 0.01 0.00 0.03 0.01
12.8: 0.28 0.04 0.02 0.00 0.03 0.01
13.0: 0.31 0.04 0.02 0.00 0.02 0.01
13.2: 0.35 0.05 0.02 0.00 0.02 0.01
13.4: 0.37 0.05 0.04 0.00 0.02 0.01
13.6: 0.38 0.05 0.05 0.00 0.02 0.01
13.8: 0.42 0.05 0.05 0.00 0.02 0.01
14.0: 0.36 0.05 0.04 0.00 0.02 0.01

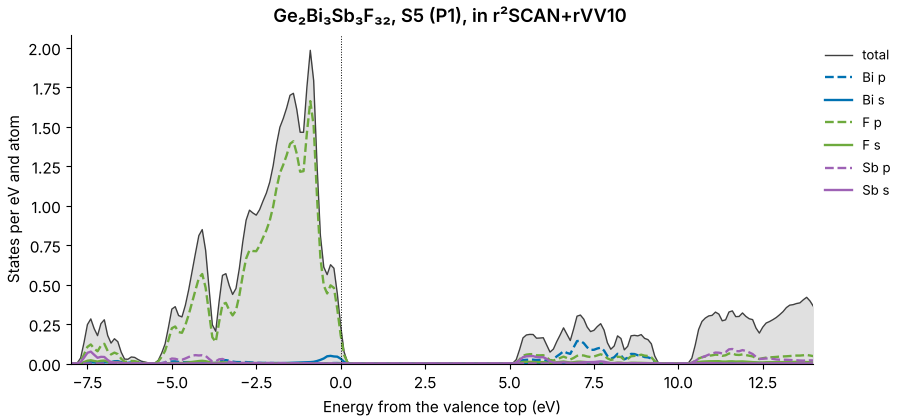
Density of states of S5, smeared by 0.1 eV. The gap on the k-mesh is 5.33 eV. The valence top has most weight on F p, and the conduction bottom on F p. No bands along a path were calculated for this cell of 40 atoms.

S6, an ordered state, has 40 atoms in the cell that was calculated.
Its relaxation, from the learned potential's structure, with the volume in Å³/atom, the pressure in GPa, the largest force in eV/Å and the energy in meV/atom above the last step's:
14.863 +2.76 0.669 +5.27
14.568 +3.28 0.646 +5.34
14.704 +0.20 0.147 +0.67
14.741 -0.12 0.123 +0.72
14.724 0.00 0.042 +0.29
14.665 -0.12 0.197 +0.31
14.691 -0.06 0.048 +0.13
14.599 -0.06 0.291 +0.21
14.659 +0.01 0.046 +0.06
14.614 -0.07 0.234 +0.04
14.646 -0.01 0.064 -0.03
14.643 -0.25 0.036 -0.02
14.519 +0.24 0.138 +0.46
14.595 +0.10 0.024 0.00
Relaxed:
P1; a 8.111, b 8.687, c 9.298, α 84.3, β 67.0, γ 75.4
Ge 0.704 0.693 0.912
Ge 0.186 0.013 0.745
Bi 0.041 0.386 0.605
Bi 0.219 0.635 0.886
Bi 0.719 0.033 0.699
Sb 0.600 0.434 0.447
Sb 0.003 0.816 0.322
Sb 0.331 0.267 0.108
F 0.253 0.803 0.209
F 0.160 0.917 0.931
F 0.248 0.088 0.104
F 0.413 0.028 0.716
F 0.490 0.466 0.672
F 0.512 0.694 0.859
F 0.811 0.477 0.469
F 0.825 0.751 0.711
F 0.208 0.102 0.557
F 0.913 0.707 0.944
F 0.664 0.210 0.496
F 0.150 0.319 0.313
F 0.918 0.993 0.218
F 0.000 0.955 0.477
F 0.620 0.909 0.943
F 0.954 0.987 0.785
F 0.831 0.247 0.673
F 0.755 0.827 0.458
F 0.389 0.468 0.086
F 0.010 0.670 0.177
F 0.507 0.224 0.894
F 0.513 0.169 0.183
F 0.607 0.643 0.103
F 0.382 0.383 0.450
F 0.269 0.809 0.671
F 0.160 0.384 0.013
F 0.510 0.647 0.416
F 0.154 0.523 0.721
F 0.809 0.489 0.838
F 0.739 0.379 0.240
F 0.089 0.215 0.815
F 0.075 0.634 0.440
Ge has 6 F at 1.70–1.86 Å; Bi has 8 or 9 F at 2.18–2.58 Å; Sb has 6 F at 1.85–1.95 Å.
By those neighbours, no two Ge share an anion; the Bi polyhedra share corners with one another and form isolated groups; no two Sb share an anion. All the bonds between cations and anions together form a three-dimensional network.

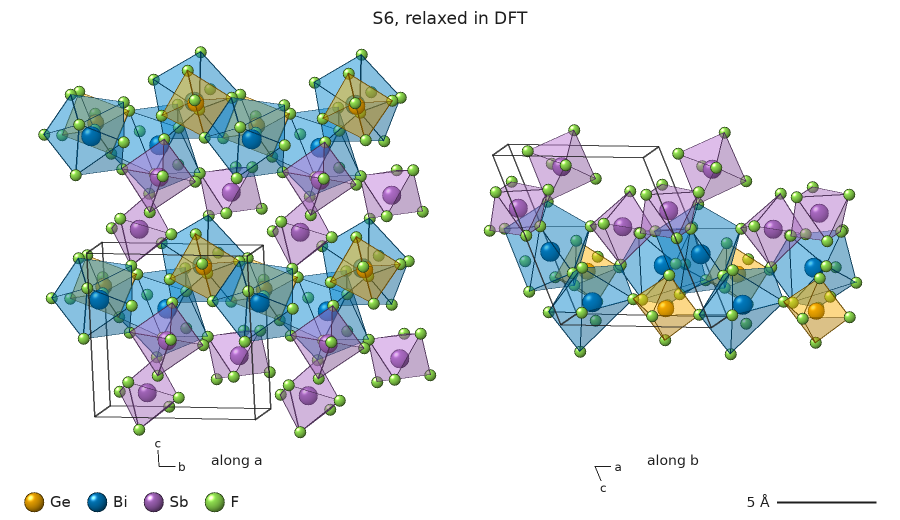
S6, relaxed in DFT, seen along a (left) and along b (right), with its conventional cell outlined. Polyhedra are drawn round Ge, Bi and Sb.

Volume 14.59 Å³/atom. Energy +1.8 meV/atom above DFT's lowest, where the learned potential had +2.8 above its own lowest of these.
On the final k-mesh, 3×3×3, the largest force is 0.027 eV/Å.
The gap is 5.31 eV, and the smallest direct one 5.32 eV.
The valence top lies at k = (0.000, 0.000, 0.333) in the calculated cell's axes, and is 73% F p and 22% Bi s. Its inverse masses along x, y and z are 0.15, 0.14 and 0.02 per electron mass.
The conduction bottom lies at k = (-0.333, 0.000, 0.333) in the calculated cell's axes, and is 37% F p, 30% Sb s, 20% Bi p and 8% F s. Its inverse masses along x, y and z are 0.26, 0.37 and 0.63 per electron mass.
The relaxation and the bands in r²SCAN+rVV10 took 4500 s on 60 CPU cores (Intel(R) Xeon(R) Processor).
In our DFT code, on that code's own k-mesh, r²SCAN without rVV10 gives a gap of 5.30 eV and the hybrid with 42.8% exact exchange 9.04 eV. That share is 1/ε∞, with ε∞ = 2.34 from r²SCAN's linear response for F2-1, since this one's own ε∞ wasn't calculated. Adding the shift gives 9.05 eV.
The density of states per eV and atom, smeared by 0.1 eV, against the energy in eV from the valence top. An orbital's share counts only what lies in the atoms' spheres. Energies with no states are left out. Columns: total, F p, Ge p, Sb s, Sb p, Bi p.
-8.0: 0.01 0.00 0.00 0.00 0.00 0.00
-7.6: 0.13 0.05 0.00 0.04 0.00 0.00
-7.4: 0.38 0.17 0.00 0.10 0.00 0.00
-7.2: 0.28 0.12 0.00 0.06 0.00 0.00
-7.0: 0.13 0.06 0.00 0.01 0.00 0.00
-6.8: 0.11 0.05 0.00 0.00 0.00 0.00
-6.6: 0.12 0.05 0.00 0.00 0.00 0.00
-6.4: 0.03 0.01 0.00 0.00 0.00 0.00
-6.2: 0.04 0.02 0.00 0.00 0.00 0.00
-6.0: 0.02 0.01 0.00 0.00 0.00 0.00
-5.4: 0.02 0.01 0.00 0.00 0.00 0.00
-5.2: 0.11 0.07 0.01 0.00 0.01 0.00
-5.0: 0.28 0.18 0.01 0.00 0.03 0.01
-4.8: 0.40 0.26 0.02 0.00 0.03 0.01
-4.6: 0.49 0.32 0.03 0.00 0.03 0.01
-4.4: 0.80 0.53 0.04 0.00 0.06 0.01
-4.2: 0.84 0.56 0.03 0.00 0.08 0.01
-4.0: 0.60 0.40 0.03 0.00 0.05 0.01
-3.8: 0.34 0.23 0.01 0.00 0.02 0.01
-3.6: 0.32 0.22 0.00 0.00 0.01 0.02
-3.4: 0.43 0.29 0.00 0.00 0.01 0.02
-3.2: 0.52 0.36 0.00 0.00 0.00 0.01
-3.0: 0.77 0.55 0.00 0.00 0.00 0.01
-2.8: 0.87 0.64 0.00 0.00 0.00 0.01
-2.6: 0.91 0.68 0.00 0.00 0.00 0.01
-2.4: 1.03 0.79 0.00 0.00 0.00 0.00
-2.2: 1.14 0.90 0.00 0.00 0.00 0.00
-2.0: 1.31 1.05 0.00 0.00 0.00 0.00
-1.8: 1.58 1.28 0.00 0.00 0.00 0.00
-1.6: 1.74 1.42 0.00 0.00 0.00 0.00
-1.4: 1.58 1.31 0.00 0.00 0.00 0.00
-1.2: 1.51 1.25 0.00 0.00 0.00 0.00
-1.0: 1.76 1.47 0.00 0.00 0.00 0.00
-0.8: 1.57 1.32 0.00 0.00 0.00 0.00
-0.6: 0.74 0.61 0.00 0.00 0.00 0.00
-0.4: 0.38 0.30 0.00 0.00 0.00 0.00
-0.2: 0.38 0.30 0.00 0.00 0.00 0.00
0.0: 0.32 0.24 0.00 0.00 0.00 0.00
0.2: 0.01 0.01 0.00 0.00 0.00 0.00
5.2: 0.04 0.01 0.00 0.01 0.00 0.01
5.4: 0.17 0.05 0.00 0.04 0.00 0.03
5.6: 0.19 0.06 0.00 0.05 0.00 0.03
5.8: 0.20 0.07 0.00 0.05 0.00 0.03
6.0: 0.13 0.05 0.00 0.03 0.00 0.02
6.2: 0.06 0.02 0.00 0.01 0.00 0.02
6.4: 0.19 0.04 0.00 0.01 0.00 0.07
6.6: 0.24 0.04 0.00 0.01 0.00 0.10
6.8: 0.27 0.05 0.00 0.01 0.00 0.11
7.0: 0.22 0.05 0.00 0.01 0.00 0.10
7.2: 0.19 0.04 0.00 0.01 0.00 0.09
7.4: 0.30 0.06 0.00 0.01 0.00 0.13
7.6: 0.23 0.05 0.00 0.01 0.00 0.10
7.8: 0.10 0.02 0.00 0.01 0.00 0.04
8.0: 0.10 0.03 0.00 0.00 0.00 0.04
8.2: 0.17 0.04 0.00 0.00 0.00 0.06
8.4: 0.04 0.01 0.00 0.00 0.00 0.01
8.6: 0.20 0.06 0.00 0.00 0.00 0.06
8.8: 0.18 0.05 0.00 0.00 0.00 0.05
9.0: 0.11 0.03 0.00 0.00 0.00 0.04
9.2: 0.12 0.04 0.00 0.00 0.00 0.04
9.4: 0.03 0.01 0.00 0.00 0.00 0.01
10.4: 0.06 0.01 0.00 0.00 0.01 0.00
10.6: 0.22 0.03 0.00 0.00 0.03 0.00
10.8: 0.27 0.05 0.00 0.00 0.05 0.01
11.0: 0.29 0.05 0.00 0.00 0.07 0.01
11.2: 0.31 0.06 0.00 0.00 0.08 0.01
11.4: 0.31 0.06 0.00 0.00 0.09 0.01
11.6: 0.35 0.07 0.00 0.00 0.11 0.01
11.8: 0.26 0.05 0.00 0.00 0.08 0.01
12.0: 0.22 0.04 0.00 0.00 0.05 0.00
12.2: 0.27 0.04 0.01 0.00 0.05 0.01
12.4: 0.25 0.04 0.01 0.00 0.04 0.01
12.6: 0.26 0.04 0.01 0.00 0.03 0.01
12.8: 0.25 0.03 0.02 0.00 0.02 0.01
13.0: 0.23 0.03 0.02 0.00 0.02 0.01
13.2: 0.33 0.05 0.04 0.00 0.02 0.01
13.4: 0.34 0.05 0.04 0.00 0.02 0.01
13.6: 0.32 0.05 0.05 0.00 0.02 0.00
13.8: 0.36 0.05 0.05 0.00 0.02 0.01
14.0: 0.35 0.05 0.04 0.00 0.02 0.00

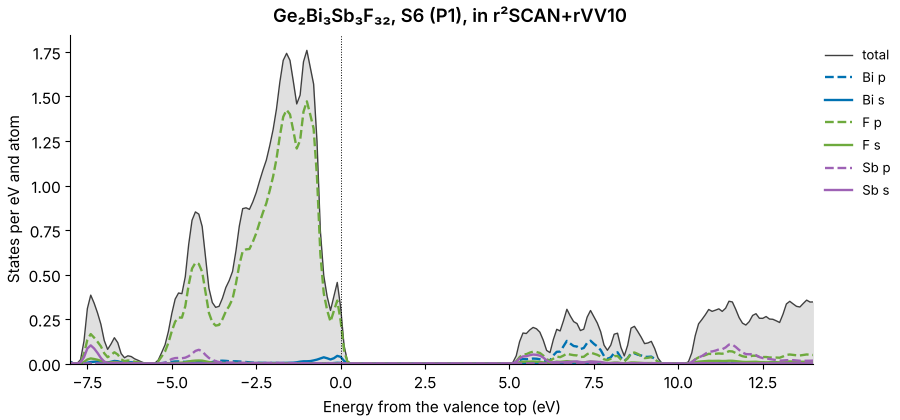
Density of states of S6, smeared by 0.1 eV. The gap on the k-mesh is 5.31 eV. The valence top has most weight on F p, and the conduction bottom on F p. No bands along a path were calculated for this cell of 40 atoms.

S7, an ordered state, has 40 atoms in the cell that was calculated.
Its relaxation, from the learned potential's structure, with the volume in Å³/atom, the pressure in GPa, the largest force in eV/Å and the energy in meV/atom above the last step's:
14.390 +2.77 0.654 +4.57
14.104 +3.42 0.668 +4.73
14.237 +0.05 0.142 +0.37
14.354 -0.20 0.093 +0.50
14.308 +0.06 0.034 0.00
Relaxed:
P1; a 8.404, b 8.503, c 9.518, α 64.4, β 69.9, γ 87.2
Ge 0.607 0.385 0.316
Ge 0.905 0.291 0.990
Bi 0.289 0.284 0.129
Bi 0.648 0.916 0.138
Bi 0.467 0.107 0.732
Sb 0.551 0.637 0.681
Sb 0.135 0.766 0.215
Sb 0.000 0.067 0.645
F 0.388 0.216 0.918
F 0.028 0.643 0.443
F 0.098 0.176 0.404
F 0.045 0.857 0.634
F 0.933 0.494 0.826
F 0.742 0.204 0.941
F 0.169 0.563 0.176
F 0.130 0.990 0.220
F 0.979 0.291 0.632
F 0.827 0.084 0.181
F 0.567 0.943 0.932
F 0.240 0.896 0.975
F 0.571 0.758 0.451
F 0.071 0.193 0.900
F 0.921 0.779 0.187
F 0.351 0.758 0.240
F 0.778 0.068 0.627
F 0.224 0.085 0.655
F 0.715 0.369 0.117
F 0.572 0.149 0.439
F 0.760 0.748 0.634
F 0.471 0.396 0.505
F 0.649 0.440 0.661
F 0.508 0.522 0.920
F 0.413 0.372 0.273
F 0.448 0.075 0.215
F 0.795 0.398 0.350
F 0.452 0.834 0.719
F 0.632 0.618 0.188
F 0.327 0.546 0.740
F 0.034 0.353 0.081
F 0.900 0.941 0.883
Ge has 6 F at 1.71–1.93 Å; Bi has 7 to 9 F at 2.21–2.62 Å (uncounted ones from 2.69); Sb has 6 F at 1.85–1.95 Å.
By those neighbours, the Ge polyhedra share corners with one another and form isolated groups; the Bi polyhedra share corners with one another and form isolated groups; no two Sb share an anion. All the bonds between cations and anions together form a three-dimensional network.

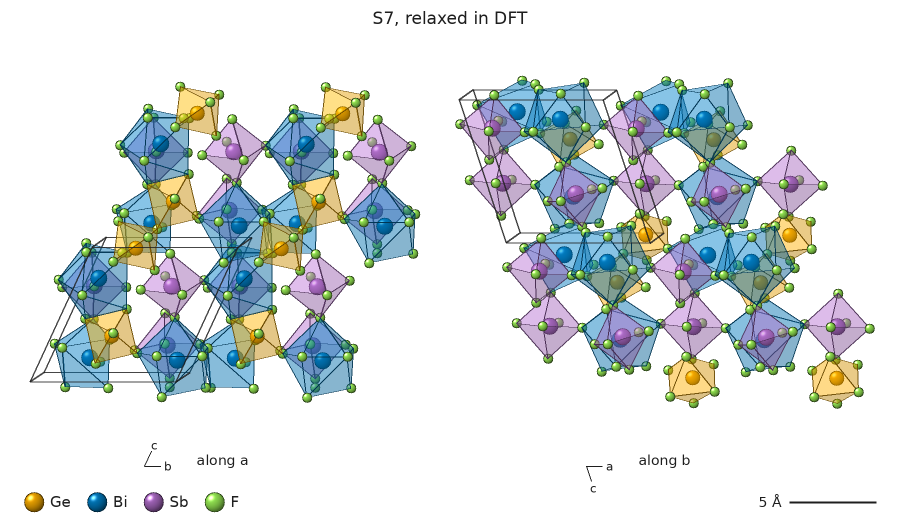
S7, relaxed in DFT, seen along a (left) and along b (right), with its conventional cell outlined. Polyhedra are drawn round Ge, Bi and Sb.

Volume 14.31 Å³/atom. Energy +2.7 meV/atom above DFT's lowest, where the learned potential had +3.1 above its own lowest of these.
On the final k-mesh, 3×3×3, the largest force is 0.036 eV/Å.
The gap is 4.75 eV, and the smallest direct one 4.81 eV.
The valence top lies at k = (0.000, 0.000, 0.333) in the calculated cell's axes, and is 77% F p and 19% Bi s. Its inverse masses along x, y and z are 0.40, 0.24 and 0.01 per electron mass.
The conduction bottom lies at k = (0.333, 0.333, 0.000) in the calculated cell's axes, and is 33% F p, 29% Sb s, 26% Bi p and 8% F s. Its inverse masses along x, y and z are 0.89, 0.78 and 0.65 per electron mass.
The relaxation and the bands in r²SCAN+rVV10 took 1468 s on 60 CPU cores (Intel(R) Xeon(R) Processor).
In our DFT code, on that code's own k-mesh, r²SCAN without rVV10 gives a gap of 4.73 eV and the hybrid with 42.8% exact exchange 8.39 eV. That share is 1/ε∞, with ε∞ = 2.34 from r²SCAN's linear response for F2-1, since this one's own ε∞ wasn't calculated. Adding the shift gives 8.41 eV.
The density of states per eV and atom, smeared by 0.1 eV, against the energy in eV from the valence top. An orbital's share counts only what lies in the atoms' spheres. Energies with no states are left out. Columns: total, F p, Sb s, Sb p, Bi s, Bi p.
-8.0: 0.01 0.00 0.00 0.00 0.00 0.00
-7.8: 0.17 0.07 0.05 0.00 0.00 0.00
-7.6: 0.31 0.13 0.08 0.00 0.01 0.00
-7.4: 0.23 0.10 0.03 0.00 0.02 0.00
-7.2: 0.14 0.06 0.01 0.00 0.02 0.00
-7.0: 0.13 0.05 0.02 0.00 0.02 0.00
-6.8: 0.02 0.01 0.00 0.00 0.00 0.00
-6.4: 0.08 0.04 0.00 0.00 0.00 0.00
-6.2: 0.12 0.06 0.00 0.00 0.01 0.00
-6.0: 0.04 0.02 0.00 0.00 0.00 0.00
-5.8: 0.01 0.00 0.00 0.00 0.00 0.00
-5.4: 0.06 0.04 0.00 0.01 0.00 0.00
-5.2: 0.33 0.21 0.00 0.04 0.00 0.01
-5.0: 0.38 0.25 0.00 0.04 0.00 0.01
-4.8: 0.54 0.35 0.00 0.06 0.01 0.01
-4.6: 0.55 0.36 0.00 0.05 0.01 0.01
-4.4: 0.45 0.30 0.00 0.02 0.00 0.01
-4.2: 0.41 0.27 0.00 0.03 0.00 0.01
-4.0: 0.48 0.32 0.00 0.04 0.00 0.01
-3.8: 0.34 0.23 0.00 0.01 0.00 0.01
-3.6: 0.42 0.29 0.00 0.01 0.00 0.01
-3.4: 0.59 0.41 0.00 0.01 0.00 0.02
-3.2: 0.72 0.51 0.00 0.00 0.00 0.01
-3.0: 0.87 0.64 0.00 0.00 0.00 0.01
-2.8: 0.98 0.73 0.00 0.00 0.00 0.01
-2.6: 1.10 0.83 0.00 0.00 0.00 0.01
-2.4: 1.12 0.87 0.00 0.00 0.00 0.00
-2.2: 1.19 0.94 0.00 0.00 0.00 0.00
-2.0: 1.37 1.11 0.00 0.00 0.00 0.00
-1.8: 1.43 1.16 0.00 0.00 0.00 0.00
-1.6: 1.52 1.25 0.00 0.00 0.00 0.00
-1.4: 1.39 1.15 0.00 0.00 0.00 0.00
-1.2: 1.52 1.27 0.00 0.00 0.01 0.00
-1.0: 1.77 1.49 0.00 0.00 0.01 0.00
-0.8: 1.08 0.91 0.00 0.00 0.02 0.00
-0.6: 0.37 0.31 0.00 0.00 0.01 0.00
-0.4: 0.55 0.44 0.00 0.00 0.03 0.00
-0.2: 0.80 0.63 0.00 0.00 0.06 0.00
0.0: 0.40 0.32 0.00 0.00 0.03 0.00
0.2: 0.01 0.01 0.00 0.00 0.00 0.00
4.6: 0.01 0.00 0.00 0.00 0.00 0.00
4.8: 0.07 0.02 0.02 0.00 0.00 0.01
5.0: 0.11 0.03 0.03 0.00 0.00 0.02
5.2: 0.09 0.03 0.02 0.00 0.00 0.02
5.4: 0.17 0.06 0.05 0.00 0.00 0.02
5.6: 0.20 0.07 0.06 0.00 0.00 0.03
5.8: 0.08 0.03 0.02 0.00 0.00 0.01
6.0: 0.02 0.00 0.00 0.00 0.00 0.01
6.2: 0.10 0.02 0.00 0.00 0.00 0.04
6.4: 0.16 0.03 0.00 0.00 0.00 0.07
6.6: 0.24 0.04 0.01 0.00 0.00 0.10
6.8: 0.22 0.04 0.01 0.00 0.00 0.09
7.0: 0.21 0.04 0.01 0.00 0.00 0.08
7.2: 0.17 0.04 0.01 0.00 0.00 0.07
7.4: 0.21 0.05 0.01 0.00 0.00 0.08
7.6: 0.22 0.05 0.01 0.00 0.00 0.08
7.8: 0.13 0.03 0.00 0.00 0.00 0.05
8.0: 0.15 0.04 0.00 0.00 0.00 0.06
8.2: 0.19 0.04 0.00 0.00 0.00 0.08
8.4: 0.17 0.04 0.00 0.00 0.00 0.06
8.6: 0.12 0.03 0.00 0.00 0.00 0.04
8.8: 0.16 0.04 0.00 0.00 0.00 0.06
9.0: 0.07 0.02 0.00 0.00 0.00 0.02
9.2: 0.13 0.04 0.00 0.00 0.00 0.03
9.4: 0.10 0.03 0.00 0.00 0.00 0.03
10.4: 0.10 0.01 0.00 0.01 0.00 0.00
10.6: 0.29 0.05 0.00 0.05 0.00 0.00
10.8: 0.29 0.05 0.00 0.06 0.00 0.01
11.0: 0.33 0.06 0.00 0.08 0.00 0.01
11.2: 0.42 0.09 0.00 0.13 0.00 0.01
11.4: 0.34 0.07 0.00 0.11 0.00 0.01
11.6: 0.28 0.06 0.00 0.09 0.00 0.01
11.8: 0.24 0.04 0.00 0.07 0.00 0.00
12.0: 0.16 0.03 0.00 0.04 0.00 0.00
12.2: 0.18 0.03 0.00 0.03 0.00 0.00
12.4: 0.20 0.03 0.00 0.03 0.00 0.00
12.6: 0.32 0.05 0.00 0.03 0.00 0.01
12.8: 0.30 0.04 0.00 0.03 0.00 0.00
13.0: 0.24 0.03 0.00 0.02 0.00 0.00
13.2: 0.25 0.03 0.00 0.02 0.00 0.00
13.4: 0.31 0.04 0.00 0.02 0.00 0.00
13.6: 0.26 0.04 0.00 0.01 0.00 0.00
13.8: 0.22 0.03 0.00 0.01 0.00 0.00
14.0: 0.18 0.02 0.00 0.01 0.00 0.00

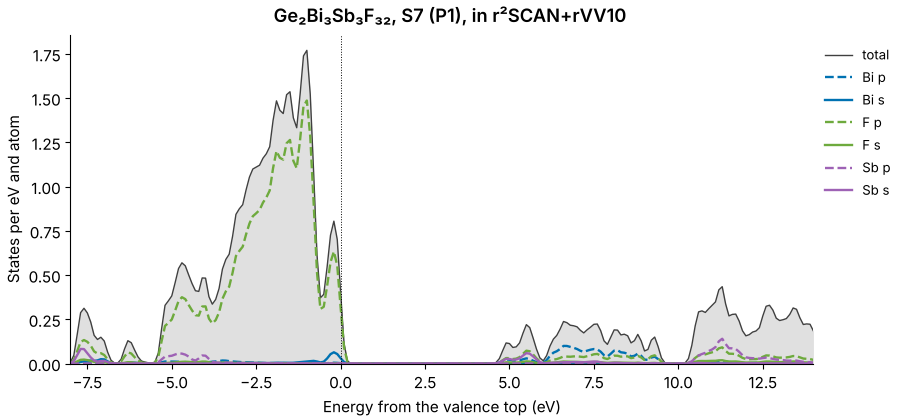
Density of states of S7, smeared by 0.1 eV. The gap on the k-mesh is 4.75 eV. The valence top has most weight on F p, and the conduction bottom on F p. No bands along a path were calculated for this cell of 40 atoms.

S76, an ordered state, has 40 atoms in the cell that was calculated.
Relaxed:
P1; a 5.543, b 9.406, c 11.337, α 98.7, β 98.3, γ 106.3
Ge 0.816 0.182 0.209
Ge 0.130 0.529 0.442
Bi 0.656 0.774 0.391
Bi 0.723 0.592 0.710
Bi 0.462 0.943 0.869
Sb 0.043 0.748 0.093
Sb 0.370 0.111 0.528
Sb 0.145 0.323 0.886
F 0.360 0.036 0.677
F 0.317 0.547 0.321
F 0.610 0.998 0.504
F 0.355 0.462 0.023
F 0.310 0.727 0.497
F 0.109 0.953 0.089
F 0.948 0.185 0.745
F 0.959 0.335 0.371
F 0.879 0.590 0.362
F 0.298 0.808 0.242
F 0.395 0.160 0.376
F 0.651 0.032 0.082
F 0.984 0.547 0.106
F 0.616 0.286 0.186
F 0.863 0.259 0.963
F 0.112 0.242 0.177
F 0.979 0.518 0.570
F 0.001 0.476 0.836
F 0.309 0.751 0.000
F 0.781 0.743 0.569
F 0.316 0.180 0.925
F 0.636 0.286 0.610
F 0.794 0.056 0.306
F 0.476 0.728 0.755
F 0.838 0.969 0.870
F 0.405 0.397 0.794
F 0.787 0.762 0.188
F 0.060 0.775 0.779
F 0.117 0.200 0.551
F 0.387 0.479 0.524
F 0.097 0.927 0.446
F 0.784 0.687 0.949
Ge has 4 or 6 F at 1.69–1.83 Å; Bi has 4 to 8 F at 2.03–2.54 Å (uncounted ones from 2.51); Sb has 6 F at 1.85–1.94 Å.
By those neighbours, no two Ge share an anion; the Bi polyhedra share corners with one another and form chains; no two Sb share an anion. All the bonds between cations and anions together form isolated groups and chains.
Volume 13.75 Å³/atom. Energy +10.9 meV/atom above DFT's lowest, where the learned potential had +7.6 above its own lowest of these.
On the final k-mesh, 5×3×2, the largest force is 0.042 eV/Å.
The gap is 4.44 eV, and the smallest direct one 4.47 eV.
The valence top lies at k = (0.000, 0.000, 0.500) in the calculated cell's axes, and is 72% F p, 19% Bi s and 6% Bi p. Its inverse masses along x, y and z are 0.25, 0.25 and 0.01 per electron mass.
The conduction bottom lies at k = (0.000, 0.333, 0.000) in the calculated cell's axes, and is 36% F p, 30% Sb s, 21% Bi p and 8% F s. Its inverse masses along x, y and z are 0.84, 0.35 and 0.22 per electron mass.
The relaxation and the bands in r²SCAN+rVV10 took 43.93 CPU core-hours.
In our DFT code, on that code's own k-mesh, r²SCAN without rVV10 gives a gap of 4.44 eV and the hybrid with 42.8% exact exchange 8.11 eV. That share is 1/ε∞, with ε∞ = 2.34 from r²SCAN's linear response for F2-1, since this one's own ε∞ wasn't calculated. Adding the shift gives 8.10 eV.

S8, an ordered state, has 40 atoms in the cell that was calculated.
Its relaxation, from the learned potential's structure, with the volume in Å³/atom, the pressure in GPa, the largest force in eV/Å and the energy in meV/atom above the last step's:
15.480 +2.64 0.633 +4.66
15.173 +3.21 0.642 +4.94
15.423 +0.08 0.137 +0.24
15.395 -0.11 0.114 +0.42
15.397 +0.04 0.037 0.00
Relaxed:
P1; a 8.397, b 9.161, c 9.312, α 75.6, β 71.5, γ 66.3
Ge 0.732 0.388 0.187
Ge 0.691 0.082 0.691
Bi 0.536 0.490 0.610
Bi 0.867 0.996 0.326
Bi 0.645 0.653 0.880
Sb 0.418 0.932 0.281
Sb 0.112 0.754 0.933
Sb 0.053 0.486 0.511
F 0.858 0.392 0.992
F 0.980 0.915 0.068
F 0.480 0.247 0.739
F 0.329 0.764 0.957
F 0.017 0.695 0.389
F 0.190 0.936 0.268
F 0.261 0.586 0.806
F 0.254 0.504 0.548
F 0.825 0.511 0.483
F 0.589 0.390 0.377
F 0.911 0.608 0.681
F 0.634 0.439 0.818
F 0.921 0.233 0.265
F 0.782 0.549 0.203
F 0.396 0.128 0.156
F 0.902 0.737 0.912
F 0.547 0.712 0.670
F 0.535 0.512 0.115
F 0.898 0.944 0.583
F 0.656 0.899 0.298
F 0.528 0.829 0.103
F 0.762 0.064 0.850
F 0.310 0.026 0.460
F 0.777 0.243 0.587
F 0.120 0.595 0.102
F 0.622 0.094 0.510
F 0.186 0.379 0.343
F 0.593 0.931 0.773
F 0.444 0.725 0.401
F 0.063 0.300 0.650
F 0.127 0.906 0.761
F 0.696 0.202 0.182
Ge has 6 F at 1.72–1.91 Å; Bi has 8 or 9 F at 2.21–2.64 Å (uncounted ones from 2.69); Sb has 6 F at 1.85–1.95 Å.
By those neighbours, no two Ge share an anion; the Bi polyhedra share edges with one another and form isolated groups; no two Sb share an anion. All the bonds between cations and anions together form a three-dimensional network.

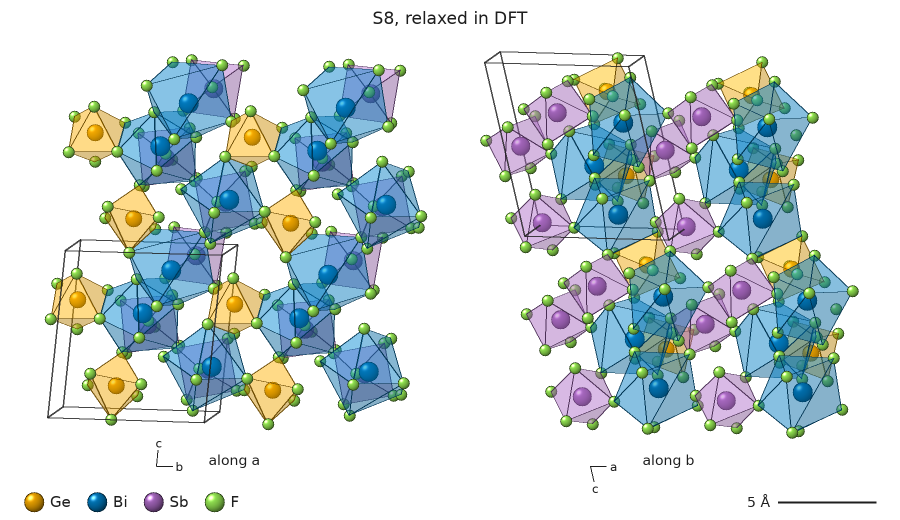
S8, relaxed in DFT, seen along a (left) and along b (right), with its conventional cell outlined. Polyhedra are drawn round Ge, Bi and Sb.

Volume 15.40 Å³/atom. Energy +5.1 meV/atom above DFT's lowest, where the learned potential had +3.3 above its own lowest of these.
On the final k-mesh, 3×3×3, the largest force is 0.030 eV/Å.
The gap is 4.88 eV, and the smallest direct one 4.94 eV.
The valence top lies at k = (0.000, 0.000, 0.000) in the calculated cell's axes, and is 70% F p and 25% Bi s. Its inverse masses along x, y and z are 0.36, 0.22 and 0.50 per electron mass.
The conduction bottom lies at k = (0.333, 0.000, 0.000) in the calculated cell's axes, and is 37% F p, 33% Sb s, 16% Bi p and 8% F s. Its inverse masses along x, y and z are 0.98, 0.30 and 0.42 per electron mass.
The relaxation and the bands in r²SCAN+rVV10 took 2100 s on 60 CPU cores (Intel(R) Xeon(R) Processor).
In our DFT code, on that code's own k-mesh, r²SCAN without rVV10 gives a gap of 4.83 eV and the hybrid with 42.8% exact exchange 8.56 eV. That share is 1/ε∞, with ε∞ = 2.34 from r²SCAN's linear response for F2-1, since this one's own ε∞ wasn't calculated. Adding the shift gives 8.61 eV.
The density of states per eV and atom, smeared by 0.1 eV, against the energy in eV from the valence top. An orbital's share counts only what lies in the atoms' spheres. Energies with no states are left out. Columns: total, F p, Ge s, Ge p, Sb s, Sb p, Bi p.
-8.0: 0.15 0.07 0.00 0.00 0.04 0.00 0.00
-7.8: 0.24 0.10 0.00 0.00 0.07 0.00 0.00
-7.6: 0.14 0.06 0.00 0.00 0.03 0.00 0.00
-7.4: 0.14 0.05 0.01 0.00 0.03 0.00 0.00
-7.2: 0.07 0.03 0.01 0.00 0.01 0.00 0.00
-7.0: 0.17 0.08 0.04 0.00 0.00 0.00 0.00
-6.8: 0.15 0.07 0.04 0.00 0.00 0.00 0.00
-6.6: 0.15 0.07 0.03 0.00 0.00 0.00 0.00
-6.4: 0.03 0.01 0.01 0.00 0.00 0.00 0.00
-5.8: 0.01 0.01 0.00 0.00 0.00 0.00 0.00
-5.6: 0.12 0.08 0.00 0.00 0.00 0.01 0.00
-5.4: 0.23 0.15 0.00 0.00 0.00 0.03 0.01
-5.2: 0.29 0.19 0.00 0.00 0.00 0.03 0.01
-5.0: 0.34 0.22 0.00 0.00 0.00 0.04 0.01
-4.8: 0.44 0.29 0.00 0.01 0.00 0.05 0.01
-4.6: 0.61 0.41 0.00 0.03 0.00 0.05 0.01
-4.4: 0.72 0.48 0.00 0.05 0.00 0.04 0.01
-4.2: 0.68 0.46 0.00 0.05 0.00 0.03 0.01
-4.0: 0.31 0.21 0.00 0.03 0.00 0.01 0.00
-3.8: 0.29 0.20 0.00 0.00 0.00 0.00 0.01
-3.6: 0.56 0.39 0.00 0.00 0.00 0.01 0.02
-3.4: 0.54 0.38 0.00 0.00 0.00 0.00 0.02
-3.2: 0.78 0.57 0.00 0.00 0.00 0.00 0.01
-3.0: 1.01 0.75 0.00 0.00 0.00 0.00 0.01
-2.8: 1.02 0.77 0.00 0.00 0.00 0.00 0.01
-2.6: 0.96 0.74 0.00 0.00 0.00 0.00 0.01
-2.4: 1.29 1.02 0.00 0.00 0.00 0.00 0.01
-2.2: 1.45 1.16 0.00 0.00 0.00 0.00 0.00
-2.0: 1.44 1.17 0.00 0.00 0.00 0.00 0.00
-1.8: 1.51 1.23 0.00 0.00 0.00 0.00 0.00
-1.6: 1.60 1.31 0.00 0.00 0.00 0.00 0.00
-1.4: 1.59 1.32 0.00 0.00 0.00 0.00 0.00
-1.2: 1.68 1.41 0.00 0.00 0.00 0.00 0.00
-1.0: 1.13 0.94 0.00 0.00 0.00 0.00 0.00
-0.8: 0.64 0.52 0.00 0.00 0.00 0.00 0.00
-0.6: 0.52 0.41 0.00 0.00 0.00 0.00 0.00
-0.4: 0.61 0.50 0.00 0.00 0.00 0.00 0.00
-0.2: 0.26 0.20 0.00 0.00 0.00 0.00 0.00
0.0: 0.10 0.07 0.00 0.00 0.00 0.00 0.00
4.8: 0.05 0.01 0.00 0.00 0.01 0.00 0.01
5.0: 0.15 0.05 0.00 0.00 0.04 0.00 0.02
5.2: 0.20 0.06 0.00 0.00 0.05 0.00 0.03
5.4: 0.18 0.06 0.00 0.00 0.05 0.00 0.02
5.6: 0.13 0.05 0.00 0.00 0.04 0.00 0.01
5.8: 0.04 0.02 0.00 0.00 0.01 0.00 0.00
6.2: 0.01 0.00 0.00 0.00 0.00 0.00 0.00
6.4: 0.16 0.03 0.01 0.00 0.00 0.00 0.07
6.6: 0.21 0.04 0.01 0.00 0.00 0.00 0.09
6.8: 0.25 0.05 0.01 0.00 0.01 0.00 0.10
7.0: 0.31 0.05 0.01 0.00 0.01 0.01 0.14
7.2: 0.28 0.05 0.01 0.00 0.01 0.00 0.12
7.4: 0.22 0.05 0.01 0.00 0.01 0.00 0.09
7.6: 0.23 0.05 0.01 0.00 0.01 0.00 0.09
7.8: 0.22 0.06 0.02 0.00 0.01 0.00 0.07
8.0: 0.29 0.08 0.04 0.00 0.01 0.00 0.09
8.2: 0.08 0.02 0.01 0.00 0.00 0.00 0.02
8.4: 0.12 0.03 0.01 0.00 0.00 0.00 0.04
8.6: 0.14 0.04 0.02 0.00 0.00 0.00 0.05
8.8: 0.20 0.06 0.03 0.00 0.00 0.00 0.06
9.0: 0.04 0.01 0.01 0.00 0.00 0.00 0.01
10.0: 0.01 0.00 0.00 0.00 0.00 0.00 0.00
10.2: 0.17 0.02 0.00 0.00 0.00 0.01 0.00
10.4: 0.20 0.03 0.00 0.00 0.00 0.03 0.00
10.6: 0.29 0.05 0.00 0.00 0.00 0.06 0.01
10.8: 0.35 0.07 0.00 0.00 0.00 0.08 0.01
11.0: 0.32 0.06 0.00 0.00 0.00 0.08 0.01
11.2: 0.35 0.07 0.00 0.00 0.00 0.10 0.01
11.4: 0.44 0.09 0.00 0.00 0.00 0.13 0.01
11.6: 0.27 0.05 0.00 0.00 0.00 0.08 0.01
11.8: 0.14 0.02 0.00 0.00 0.00 0.03 0.00
12.0: 0.19 0.03 0.00 0.01 0.00 0.03 0.00
12.2: 0.27 0.04 0.00 0.01 0.00 0.03 0.01
12.4: 0.27 0.03 0.00 0.01 0.00 0.03 0.01
12.6: 0.31 0.04 0.00 0.02 0.00 0.03 0.01
12.8: 0.38 0.05 0.00 0.03 0.00 0.03 0.01
13.0: 0.33 0.04 0.00 0.02 0.00 0.03 0.01
13.2: 0.32 0.04 0.00 0.03 0.00 0.02 0.01
13.4: 0.32 0.04 0.00 0.04 0.00 0.02 0.00
13.6: 0.34 0.05 0.00 0.05 0.00 0.01 0.01
13.8: 0.36 0.05 0.00 0.05 0.00 0.02 0.00
14.0: 0.30 0.04 0.00 0.04 0.00 0.01 0.00

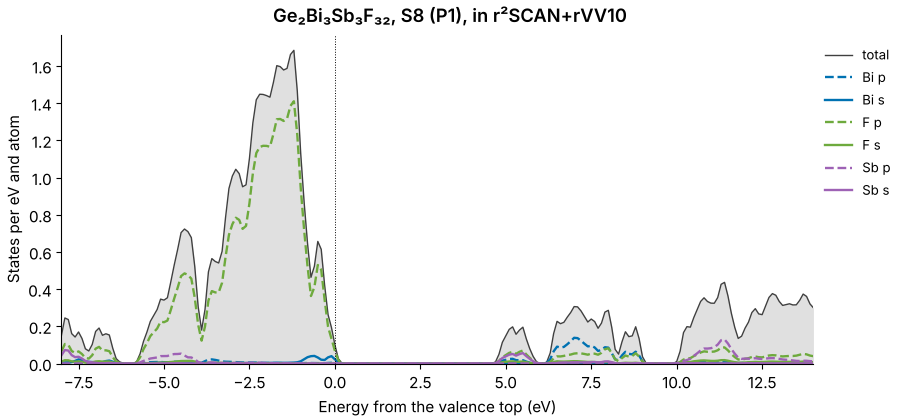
Density of states of S8, smeared by 0.1 eV. The gap on the k-mesh is 4.88 eV. The valence top has most weight on F p, and the conduction bottom on F p. No bands along a path were calculated for this cell of 40 atoms.

S802, an ordered state, has 40 atoms in the cell that was calculated.
The relaxation didn't finish. Its last structure:
P1; a 7.311, b 9.370, c 9.489, α 92.7, β 110.3, γ 111.5
Ge 0.598 0.800 0.604
Ge 0.188 0.967 0.485
Bi 0.223 0.451 0.334
Bi 0.902 0.611 0.972
Bi 0.712 0.221 0.917
Sb 0.554 0.734 0.097
Sb 0.225 0.093 0.998
Sb 0.843 0.351 0.526
F 0.583 0.378 0.473
F 0.742 0.737 0.757
F 0.348 0.920 0.413
F 0.950 0.097 0.910
F 0.920 0.467 0.376
F 0.830 0.730 0.195
F 0.588 0.669 0.455
F 0.575 0.862 0.262
F 0.014 0.420 0.958
F 0.123 0.928 0.096
F 0.737 0.424 0.067
F 0.048 0.045 0.354
F 0.788 0.955 0.575
F 0.943 0.256 0.162
F 0.681 0.907 0.017
F 0.506 0.097 0.074
F 0.304 0.239 0.175
F 0.153 0.941 0.828
F 0.658 0.414 0.789
F 0.276 0.721 0.977
F 0.528 0.919 0.706
F 0.345 0.120 0.637
F 0.534 0.603 0.927
F 0.108 0.332 0.556
F 0.036 0.805 0.527
F 0.795 0.229 0.676
F 0.986 0.535 0.676
F 0.146 0.621 0.219
F 0.433 0.545 0.166
F 0.696 0.169 0.376
F 0.329 0.252 0.896
F 0.327 0.655 0.550
Ge has 4 or 5 F at 1.68–1.81 Å; Bi has 5 or 7 F at 2.11–2.56 Å (uncounted ones from 2.55); Sb has 6 F at 1.85–1.95 Å.
By those neighbours, no two Ge share an anion; the Bi polyhedra share corners and faces with one another and form isolated groups; no two Sb share an anion. All the bonds between cations and anions together form isolated groups and sheets.
Volume 13.89 Å³/atom. Energy +24.6 meV/atom above DFT's lowest, where the learned potential had +21.1 above its own lowest of these.
On the final k-mesh, 4×3×3, the largest force is 0.077 eV/Å.
The gap is 5.38 eV, and the smallest direct one 5.41 eV.
The valence top lies at k = (0.000, 0.000, 0.000) in the calculated cell's axes, and is 70% F p, 23% Bi s and 5% Bi p. Its inverse masses along x, y and z are 0.04, 0.09 and 0.32 per electron mass.
The conduction bottom lies at k = (0.500, 0.333, 0.000) in the calculated cell's axes, and is 37% F p, 30% Sb s, 21% Bi p and 9% F s. Its inverse masses along x, y and z are 0.84, 0.70 and 0.15 per electron mass.
The relaxation and the bands in r²SCAN+rVV10 took 201.58 CPU core-hours.
In our DFT code, on that code's own k-mesh, r²SCAN without rVV10 gives a gap of 5.42 eV and the hybrid with 42.8% exact exchange 9.18 eV. That share is 1/ε∞, with ε∞ = 2.34 from r²SCAN's linear response for F2-1, since this one's own ε∞ wasn't calculated. Adding the shift gives 9.14 eV.

S883, an ordered state, has 40 atoms in the cell that was calculated.
Relaxed:
P1; a 6.134, b 9.085, c 11.431, α 98.6, β 93.4, γ 91.4
Ge 0.656 0.886 0.218
Ge 0.469 0.879 0.518
Bi 0.118 0.064 0.347
Bi 0.062 0.354 0.674
Bi 0.567 0.065 0.791
Sb 0.101 0.256 0.028
Sb 0.943 0.505 0.411
Sb 0.594 0.602 0.870
F 0.707 0.941 0.620
F 0.587 0.702 0.179
F 0.206 0.859 0.433
F 0.366 0.663 0.964
F 0.994 0.311 0.324
F 0.316 0.131 0.949
F 0.807 0.545 0.754
F 0.674 0.510 0.329
F 0.117 0.586 0.308
F 0.099 0.118 0.140
F 0.638 0.843 0.390
F 0.674 0.948 0.082
F 0.893 0.120 0.932
F 0.743 0.069 0.304
F 0.828 0.661 0.979
F 0.929 0.679 0.520
F 0.196 0.452 0.508
F 0.587 0.403 0.903
F 0.874 0.363 0.096
F 0.947 0.854 0.243
F 0.602 0.796 0.818
F 0.471 0.696 0.538
F 0.379 0.944 0.233
F 0.344 0.218 0.724
F 0.038 0.159 0.534
F 0.376 0.539 0.742
F 0.325 0.371 0.116
F 0.790 0.218 0.724
F 0.321 0.932 0.655
F 0.796 0.400 0.523
F 0.455 0.070 0.488
F 0.100 0.369 0.899
Ge has 5 or 6 F at 1.70–1.87 Å; Bi has 7 or 8 F at 2.16–2.55 Å; Sb has 6 F at 1.85–1.97 Å.
By those neighbours, no two Ge share an anion; the Bi polyhedra share corners with one another and form chains; no two Sb share an anion. All the bonds between cations and anions together form a three-dimensional network.
Volume 15.71 Å³/atom. Energy +26.7 meV/atom above DFT's lowest, where the learned potential had +22.2 above its own lowest of these.
On the final k-mesh, 4×3×2, the largest force is 0.019 eV/Å.
The gap is 5.15 eV, and the smallest direct one 5.17 eV.
The valence top lies at k = (0.500, 0.000, 0.000) in the calculated cell's axes, and is 95% F p and 3% Bi s. Its inverse masses along x, y and z are 0.02, 0.00 and 0.00 per electron mass.
The conduction bottom lies at k = (0.000, 0.000, 0.000) in the calculated cell's axes, and is 33% F p, 28% Sb s, 24% Bi p and 8% F s. Its inverse masses along x, y and z are 0.82, 0.12 and 0.87 per electron mass.
The relaxation and the bands in r²SCAN+rVV10 took 32.48 CPU core-hours.
In our DFT code, on that code's own k-mesh, r²SCAN without rVV10 gives a gap of 5.20 eV and the hybrid with 42.8% exact exchange 8.81 eV. That share is 1/ε∞, with ε∞ = 2.34 from r²SCAN's linear response for F2-1, since this one's own ε∞ wasn't calculated. Adding the shift gives 8.76 eV.

S971, an ordered state, has 40 atoms in the cell that was calculated.
Relaxed:
P1; a 7.189, b 8.227, c 11.069, α 77.3, β 74.3, γ 87.8
Ge 0.300 0.620 0.794
Ge 0.900 0.232 0.701
Bi 0.476 0.869 0.230
Bi 0.045 0.242 0.284
Bi 0.083 0.960 0.996
Sb 0.912 0.692 0.401
Sb 0.733 0.494 0.025
Sb 0.425 0.091 0.506
F 0.323 0.797 0.850
F 0.489 0.596 0.671
F 0.268 0.457 0.920
F 0.107 0.665 0.733
F 0.932 0.660 0.983
F 0.823 0.398 0.174
F 0.716 0.977 0.084
F 0.547 0.323 0.077
F 0.320 0.871 0.087
F 0.941 0.739 0.220
F 0.201 0.447 0.181
F 0.018 0.129 0.125
F 0.644 0.716 0.412
F 0.187 0.672 0.364
F 0.892 0.459 0.410
F 0.946 0.924 0.387
F 0.902 0.366 0.921
F 0.576 0.625 0.139
F 0.635 0.611 0.891
F 0.306 0.093 0.229
F 0.609 0.091 0.342
F 0.306 0.912 0.466
F 0.545 0.277 0.524
F 0.219 0.067 0.657
F 0.573 0.942 0.592
F 0.898 0.147 0.574
F 0.088 0.370 0.659
F 0.686 0.325 0.745
F 0.263 0.144 0.878
F 0.896 0.068 0.829
F 0.878 0.649 0.578
F 0.267 0.245 0.419
Ge has 4 F at 1.68–1.73 Å; Bi has 3 or 4 F at 2.00–2.44 Å (uncounted ones from 2.42); Sb has 6 F at 1.85–1.94 Å.
By those neighbours, no two Ge share an anion; the Bi polyhedra share corners with one another and form isolated groups; no two Sb share an anion. All the bonds between cations and anions together form isolated groups.
Volume 15.36 Å³/atom. Energy +46.0 meV/atom above DFT's lowest, where the learned potential had +23.5 above its own lowest of these.
On the final k-mesh, 4×3×3, the largest force is 0.052 eV/Å.
The gap is 4.97 eV, and direct to within 0.005 eV.
The valence top lies at k = (0.000, 0.333, 0.333) in the calculated cell's axes, and is 68% F p, 21% Bi s and 8% Bi p. Its inverse masses along x, y and z are 0.28, 0.02 and 0.01 per electron mass.
The conduction bottom lies at k = (0.000, -0.333, 0.333) in the calculated cell's axes, and is 40% F p, 31% Sb s, 13% Bi p, 9% F s and 4% Ge s. Its inverse masses along x, y and z are 0.19, 0.60 and 0.66 per electron mass.
The relaxation and the bands in r²SCAN+rVV10 took 93.38 CPU core-hours.
In our DFT code, on that code's own k-mesh, r²SCAN without rVV10 gives a gap of 5.02 eV and the hybrid with 42.8% exact exchange 8.65 eV. That share is 1/ε∞, with ε∞ = 2.34 from r²SCAN's linear response for F2-1, since this one's own ε∞ wasn't calculated. Adding the shift gives 8.60 eV.

S980, an ordered state, has 40 atoms in the cell that was calculated.
Relaxed:
P1; a 4.859, b 7.756, c 14.570, α 101.2, β 93.8, γ 90.9
Ge 0.925 0.524 0.803
Ge 0.755 0.260 0.357
Bi 0.230 0.064 0.157
Bi 0.086 0.776 0.385
Bi 0.282 0.422 0.573
Sb 0.603 0.062 0.935
Sb 0.644 0.968 0.609
Sb 0.749 0.620 0.115
F 0.940 0.631 0.236
F 0.027 0.331 0.736
F 0.162 0.948 0.272
F 0.370 0.831 0.647
F 0.465 0.185 0.651
F 0.405 0.966 0.495
F 0.349 0.926 0.991
F 0.422 0.251 0.008
F 0.860 0.214 0.900
F 0.455 0.507 0.157
F 0.672 0.508 0.628
F 0.454 0.703 0.336
F 0.276 0.607 0.484
F 0.579 0.304 0.468
F 0.082 0.552 0.912
F 0.587 0.620 0.996
F 0.436 0.275 0.288
F 0.790 0.858 0.888
F 0.906 0.225 0.240
F 0.073 0.667 0.744
F 0.816 0.769 0.541
F 0.076 0.245 0.423
F 0.366 0.051 0.828
F 0.595 0.848 0.163
F 0.576 0.515 0.806
F 0.945 0.416 0.078
F 0.859 0.982 0.720
F 0.698 0.034 0.348
F 0.910 0.101 0.559
F 0.829 0.489 0.372
F 0.830 0.066 0.055
F 0.056 0.770 0.095
Ge has 4 or 6 F at 1.69–1.87 Å; Bi has 3 to 6 F at 2.02–2.47 Å (uncounted ones from 2.48); Sb has 6 F at 1.85–2.00 Å.
By those neighbours, no two Ge share an anion; the Bi polyhedra share corners with one another and form isolated groups; no two Sb share an anion. All the bonds between cations and anions together form isolated groups and sheets.
Volume 13.43 Å³/atom. Energy +28.9 meV/atom above DFT's lowest, where the learned potential had +23.6 above its own lowest of these.
On the final k-mesh, 5×3×2, the largest force is 0.038 eV/Å.
The gap is 4.95 eV, and the smallest direct one 5.02 eV.
The valence top lies at k = (0.400, 0.333, 0.000) in the calculated cell's axes, and is 86% F p, 9% Bi s and 4% Bi p. Its inverse masses along x, y and z are 0.12, 0.03 and 0.01 per electron mass.
The conduction bottom lies at k = (0.000, 0.333, 0.500) in the calculated cell's axes, and is 32% F p, 27% Bi p, 24% Sb s, 9% F s and 4% Ge s. Its inverse masses along x, y and z are 0.89, 0.72 and 0.42 per electron mass.
The relaxation and the bands in r²SCAN+rVV10 took 28.12 CPU core-hours.
In our DFT code, on that code's own k-mesh, r²SCAN without rVV10 gives a gap of 4.93 eV and the hybrid with 42.8% exact exchange 8.66 eV. That share is 1/ε∞, with ε∞ = 2.34 from r²SCAN's linear response for F2-1, since this one's own ε∞ wasn't calculated. Adding the shift gives 8.69 eV.
